# The electronic structure of TiBe2Se3O10, state by state

The nominal charges in TiBe2Se3O10 are Ti +4, Be +2, Se +4 and O -2. A search with a learned interatomic potential found its low states, of which a few were chosen to stand for the rest. The states were relaxed in DFT (VASP 6.6.1, r²SCAN+rVV10, PAW, a cutoff of 600 eV, no spin-orbit coupling and no U), keeping their symmetry. They were picked by the potential's energies, as the lowest states of the close polymorphs and of some unlike ones, so some low states are left out. The relaxations used a coarser k-mesh than the final energies and bands. A structure is given by its space group, its conventional cell in Å and degrees, and one atom of each site, with its Wyckoff position and fractional coordinates. Wave vectors and meshes refer to the primitive cell that was calculated, which isn't always the one printed. An atom's neighbours are those within 1.2 times the distance of its nearest, with each distance scaled by the two atoms' covalent radii, and any within the sum of those radii.

S1, an ordered state, has 16 atoms in the cell that was calculated.
Its relaxation, from the learned potential's structure, with the volume in Å³/atom, the pressure in GPa, the largest force in eV/Å and the energy in meV/atom above the last step's:
13.222 +2.19 0.836 +2.44
13.488 +1.46 0.828 +2.94
13.235 +0.10 0.051 +0.04
13.241 +0.04 0.026 +0.03
13.251 -0.02 0.014 0.00
Relaxed:
P1; a 4.513, b 7.024, c 7.712, α 65.7, β 78.4, γ 72.9
Ti 0.651 0.275 0.898
Be 0.825 0.708 0.619
Be 0.782 0.145 0.584
Se 0.438 0.591 0.449
Se 0.144 0.131 0.225
Se 0.335 0.897 0.838
O 0.481 0.987 0.963
O 0.022 0.108 0.740
O 0.513 0.335 0.637
O 0.752 0.679 0.435
O 0.618 0.942 0.638
O 0.874 0.101 0.115
O 0.901 0.253 0.366
O 0.749 0.517 0.811
O 0.181 0.726 0.578
O 0.270 0.347 0.050
Ti has 6 O at 1.71–2.20 Å; Be has 4 O at 1.58–1.68 Å; Se has 3 O at 1.67–1.78 Å.
By those neighbours, no two Ti share an anion; the Be polyhedra share corners with one another and form isolated groups; no two Se share an anion. All the bonds between cations and anions together form a three-dimensional network.

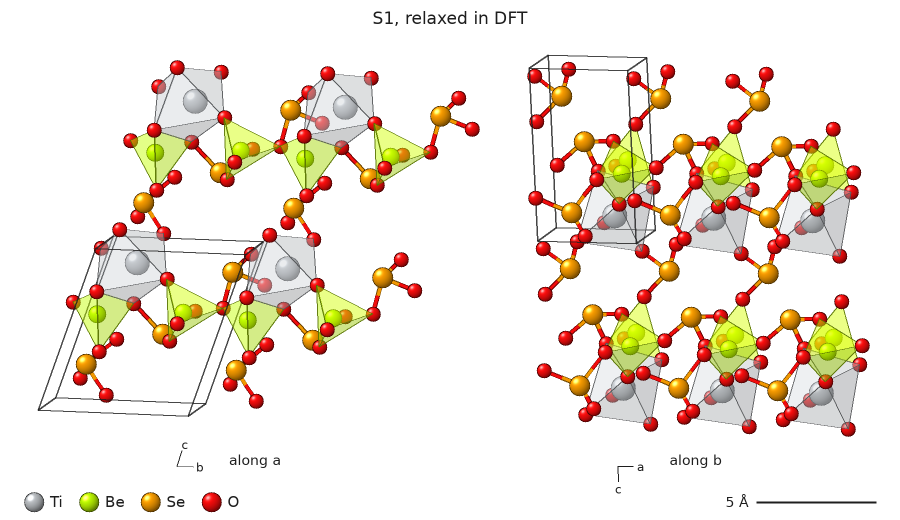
S1, relaxed in DFT, seen along a (left) and along b (right), with its conventional cell outlined. Polyhedra are drawn round Ti and Be.

Volume 13.25 Å³/atom. Energy 0.0 meV/atom above DFT's lowest, where the learned potential had 0.0 above its own lowest of these.
On the final k-mesh, 6×4×4, the largest force is 0.014 eV/Å.
The gap is 3.84 eV, and the smallest direct one 3.85 eV.
The valence top lies at k = (0.000, -0.250, 0.250) in the calculated cell's axes, and is 79% O p, 10% Se p and 6% Se s. Its inverse masses along x, y and z are 0.25, 0.26 and 0.42 per electron mass.
The conduction bottom lies at Y, and is 78% Ti d, 10% O p and 7% Se p. Its inverse masses along x, y and z are 0.10, 0.22 and 0.21 per electron mass.
The relaxation and the bands in r²SCAN+rVV10 took 811 s on 16 CPU cores (AMD EPYC).
In our DFT code, on that code's own k-mesh, r²SCAN without rVV10 gives a gap of 3.88 eV and the hybrid with 30.0% exact exchange 6.56 eV. That share is 1/ε∞, with ε∞ = 3.34 from r²SCAN's linear response for this state. Adding the shift gives 6.52 eV.
The bands nearest the valence top, in eV from it:
Γ: -1.25 -1.03 -0.89 -0.71 -0.67 -0.55 -0.28 -0.09 3.87 4.39 4.50 4.97 5.48 5.62 5.85 6.51
X: -1.15 -0.99 -0.98 -0.83 -0.78 -0.52 -0.32 -0.16 3.92 4.30 4.51 5.11 5.41 5.62 5.82 6.30
Y: -1.25 -0.97 -0.88 -0.85 -0.65 -0.50 -0.28 -0.04 3.84 4.22 4.49 4.98 5.33 5.75 5.95 6.47
Z: -1.12 -1.05 -0.97 -0.80 -0.59 -0.43 -0.15 -0.01 3.86 4.22 4.59 4.92 5.31 5.49 6.20 6.56
R: -1.29 -1.08 -0.95 -0.91 -0.68 -0.49 -0.38 -0.17 3.99 4.38 4.57 4.96 5.40 5.77 6.01 6.33
T: -1.17 -1.12 -0.92 -0.80 -0.49 -0.37 -0.21 -0.14 3.92 4.42 4.59 5.06 5.18 5.72 6.04 6.22
U: -1.16 -1.08 -0.90 -0.84 -0.66 -0.60 -0.51 -0.21 3.88 4.37 4.59 5.20 5.36 5.69 5.87 6.32
V: -1.14 -1.06 -1.01 -0.90 -0.76 -0.49 -0.30 -0.13 3.92 4.30 4.50 5.24 5.45 5.69 5.79 6.21
0.1 of the way from Γ to X: -1.24 -1.04 -0.89 -0.73 -0.65 -0.54 -0.28 -0.10 3.88 4.39 4.49 4.97 5.47 5.64 5.85 6.48
0.2 of the way from Γ to X: -1.23 -1.04 -0.89 -0.74 -0.62 -0.53 -0.29 -0.11 3.89 4.39 4.49 4.98 5.44 5.67 5.84 6.42
0.3 of the way from Γ to X: -1.21 -1.05 -0.89 -0.75 -0.58 -0.53 -0.31 -0.12 3.91 4.40 4.47 5.00 5.42 5.67 5.86 6.36
0.4 of the way from Γ to X: -1.19 -1.06 -0.88 -0.76 -0.57 -0.55 -0.32 -0.13 3.93 4.40 4.46 5.02 5.41 5.63 5.90 6.32
0.5 of the way from Γ to X: -1.18 -1.06 -0.87 -0.76 -0.60 -0.55 -0.32 -0.14 3.94 4.40 4.44 5.04 5.40 5.60 5.93 6.32
0.6 of the way from Γ to X: -1.19 -1.05 -0.87 -0.76 -0.66 -0.55 -0.32 -0.15 3.94 4.38 4.45 5.07 5.41 5.57 5.93 6.37
0.7 of the way from Γ to X: -1.20 -1.04 -0.87 -0.77 -0.73 -0.54 -0.32 -0.15 3.94 4.35 4.46 5.09 5.42 5.55 5.91 6.44
0.8 of the way from Γ to X: -1.19 -1.02 -0.89 -0.80 -0.77 -0.53 -0.32 -0.15 3.93 4.33 4.49 5.10 5.43 5.56 5.87 6.38
0.9 of the way from Γ to X: -1.16 -1.01 -0.94 -0.82 -0.78 -0.52 -0.32 -0.16 3.92 4.30 4.50 5.11 5.41 5.60 5.84 6.32
0.1 of the way from Y to Γ: -1.25 -0.97 -0.88 -0.84 -0.65 -0.50 -0.28 -0.04 3.84 4.22 4.49 4.98 5.33 5.75 5.95 6.47
0.2 of the way from Y to Γ: -1.26 -0.97 -0.88 -0.83 -0.64 -0.50 -0.29 -0.05 3.85 4.23 4.49 4.98 5.33 5.75 5.95 6.48
0.3 of the way from Y to Γ: -1.27 -0.97 -0.88 -0.81 -0.64 -0.50 -0.29 -0.06 3.85 4.24 4.49 4.98 5.33 5.75 5.94 6.49
0.4 of the way from Y to Γ: -1.28 -0.98 -0.88 -0.80 -0.64 -0.50 -0.29 -0.07 3.86 4.26 4.50 4.98 5.34 5.75 5.92 6.50
0.5 of the way from Y to Γ: -1.29 -0.98 -0.88 -0.78 -0.65 -0.51 -0.29 -0.08 3.86 4.29 4.50 4.98 5.34 5.75 5.90 6.51
0.6 of the way from Y to Γ: -1.29 -0.99 -0.88 -0.76 -0.65 -0.52 -0.29 -0.08 3.87 4.32 4.50 4.98 5.36 5.74 5.88 6.52
0.7 of the way from Y to Γ: -1.28 -1.00 -0.89 -0.74 -0.66 -0.53 -0.29 -0.09 3.87 4.34 4.50 4.98 5.39 5.72 5.86 6.52
0.8 of the way from Y to Γ: -1.26 -1.02 -0.89 -0.73 -0.66 -0.54 -0.28 -0.09 3.87 4.37 4.50 4.97 5.42 5.69 5.86 6.51
0.9 of the way from Y to Γ: -1.25 -1.03 -0.89 -0.71 -0.67 -0.55 -0.28 -0.09 3.87 4.38 4.50 4.97 5.46 5.64 5.85 6.51
0.1 of the way from Γ to Z: -1.24 -1.03 -0.89 -0.72 -0.66 -0.55 -0.28 -0.09 3.87 4.38 4.50 4.97 5.46 5.64 5.86 6.50
0.2 of the way from Γ to Z: -1.24 -1.03 -0.89 -0.73 -0.62 -0.56 -0.28 -0.08 3.87 4.37 4.50 4.96 5.43 5.67 5.88 6.46
0.3 of the way from Γ to Z: -1.24 -1.03 -0.89 -0.74 -0.58 -0.56 -0.27 -0.07 3.87 4.35 4.51 4.95 5.39 5.68 5.94 6.42
0.4 of the way from Γ to Z: -1.25 -1.02 -0.89 -0.75 -0.58 -0.53 -0.26 -0.06 3.87 4.33 4.53 4.94 5.37 5.66 6.02 6.38
0.5 of the way from Γ to Z: -1.24 -1.02 -0.90 -0.76 -0.58 -0.50 -0.24 -0.05 3.87 4.30 4.54 4.93 5.34 5.63 6.11 6.34
0.6 of the way from Γ to Z: -1.22 -1.03 -0.91 -0.78 -0.58 -0.47 -0.22 -0.04 3.87 4.27 4.55 4.93 5.33 5.59 6.18 6.34
0.7 of the way from Γ to Z: -1.18 -1.04 -0.92 -0.79 -0.58 -0.46 -0.20 -0.03 3.87 4.25 4.57 4.92 5.32 5.55 6.21 6.38
0.8 of the way from Γ to Z: -1.15 -1.05 -0.94 -0.79 -0.58 -0.44 -0.17 -0.02 3.86 4.24 4.58 4.92 5.31 5.52 6.20 6.46
0.9 of the way from Γ to Z: -1.13 -1.05 -0.96 -0.80 -0.59 -0.44 -0.16 -0.01 3.86 4.23 4.59 4.92 5.31 5.49 6.20 6.53
0.1 of the way from R to Γ: -1.28 -1.09 -0.95 -0.87 -0.67 -0.50 -0.38 -0.17 3.99 4.37 4.57 4.96 5.40 5.76 6.02 6.32
0.2 of the way from R to Γ: -1.25 -1.10 -0.96 -0.81 -0.65 -0.53 -0.38 -0.18 3.99 4.38 4.55 4.96 5.41 5.74 6.03 6.31
0.3 of the way from R to Γ: -1.21 -1.09 -0.96 -0.77 -0.62 -0.56 -0.38 -0.18 3.98 4.38 4.54 4.96 5.42 5.73 6.00 6.33
0.4 of the way from R to Γ: -1.18 -1.06 -0.97 -0.75 -0.60 -0.58 -0.36 -0.18 3.97 4.39 4.52 4.96 5.43 5.72 5.96 6.35
0.5 of the way from R to Γ: -1.16 -1.03 -0.96 -0.76 -0.59 -0.56 -0.34 -0.18 3.95 4.40 4.49 4.96 5.44 5.73 5.91 6.35
0.6 of the way from R to Γ: -1.16 -1.04 -0.93 -0.77 -0.59 -0.54 -0.33 -0.17 3.93 4.41 4.47 4.96 5.44 5.74 5.87 6.37
0.7 of the way from R to Γ: -1.18 -1.05 -0.90 -0.78 -0.60 -0.53 -0.31 -0.14 3.91 4.41 4.47 4.97 5.44 5.73 5.84 6.40
0.8 of the way from R to Γ: -1.21 -1.04 -0.89 -0.76 -0.61 -0.53 -0.30 -0.12 3.89 4.40 4.48 4.97 5.45 5.69 5.84 6.45
0.9 of the way from R to Γ: -1.24 -1.03 -0.89 -0.74 -0.64 -0.55 -0.28 -0.10 3.88 4.39 4.49 4.97 5.47 5.64 5.85 6.49
0.1 of the way from Γ to T: -1.24 -1.03 -0.89 -0.71 -0.66 -0.55 -0.28 -0.09 3.88 4.39 4.50 4.97 5.49 5.62 5.85 6.50
0.2 of the way from Γ to T: -1.23 -1.04 -0.88 -0.72 -0.63 -0.54 -0.28 -0.10 3.88 4.39 4.50 4.95 5.50 5.61 5.86 6.49
0.3 of the way from Γ to T: -1.23 -1.05 -0.88 -0.72 -0.59 -0.52 -0.28 -0.12 3.88 4.40 4.51 4.93 5.51 5.59 5.87 6.47
0.4 of the way from Γ to T: -1.23 -1.06 -0.87 -0.73 -0.56 -0.49 -0.27 -0.13 3.89 4.40 4.52 4.91 5.51 5.58 5.90 6.46
0.5 of the way from Γ to T: -1.23 -1.07 -0.86 -0.75 -0.54 -0.45 -0.25 -0.15 3.89 4.41 4.54 4.91 5.47 5.59 5.93 6.45
0.6 of the way from Γ to T: -1.23 -1.08 -0.86 -0.78 -0.52 -0.42 -0.23 -0.16 3.90 4.41 4.55 4.91 5.42 5.61 5.96 6.42
0.7 of the way from Γ to T: -1.22 -1.10 -0.86 -0.80 -0.50 -0.39 -0.21 -0.17 3.91 4.41 4.57 4.94 5.36 5.64 5.99 6.37
0.8 of the way from Γ to T: -1.19 -1.11 -0.88 -0.81 -0.49 -0.38 -0.21 -0.16 3.91 4.42 4.58 4.98 5.29 5.68 6.02 6.30
0.9 of the way from Γ to T: -1.18 -1.12 -0.91 -0.80 -0.49 -0.37 -0.21 -0.14 3.92 4.42 4.59 5.03 5.22 5.71 6.04 6.24
0.1 of the way from U to Γ: -1.20 -1.05 -0.91 -0.84 -0.66 -0.58 -0.50 -0.21 3.88 4.37 4.58 5.20 5.37 5.68 5.86 6.34
0.2 of the way from U to Γ: -1.21 -1.03 -0.92 -0.83 -0.65 -0.56 -0.49 -0.19 3.89 4.37 4.56 5.20 5.38 5.64 5.83 6.38
0.3 of the way from U to Γ: -1.17 -1.03 -0.93 -0.82 -0.64 -0.56 -0.45 -0.18 3.91 4.38 4.53 5.19 5.40 5.61 5.79 6.40
0.4 of the way from U to Γ: -1.12 -1.03 -0.94 -0.80 -0.64 -0.55 -0.40 -0.16 3.92 4.39 4.49 5.15 5.42 5.59 5.76 6.39
0.5 of the way from U to Γ: -1.12 -1.02 -0.93 -0.80 -0.63 -0.53 -0.36 -0.15 3.93 4.40 4.46 5.11 5.45 5.62 5.73 6.38
0.6 of the way from U to Γ: -1.16 -1.01 -0.91 -0.81 -0.60 -0.52 -0.34 -0.14 3.92 4.39 4.47 5.06 5.46 5.66 5.71 6.39
0.7 of the way from U to Γ: -1.20 -1.00 -0.91 -0.80 -0.58 -0.52 -0.32 -0.12 3.91 4.38 4.48 5.02 5.48 5.66 5.74 6.42
0.8 of the way from U to Γ: -1.24 -1.01 -0.90 -0.78 -0.60 -0.53 -0.30 -0.11 3.90 4.38 4.49 4.99 5.48 5.63 5.80 6.46
0.9 of the way from U to Γ: -1.25 -1.02 -0.89 -0.74 -0.64 -0.54 -0.28 -0.10 3.88 4.39 4.49 4.98 5.48 5.62 5.84 6.50
0.1 of the way from Γ to V: -1.24 -1.04 -0.89 -0.72 -0.66 -0.55 -0.28 -0.09 3.88 4.38 4.49 4.97 5.43 5.68 5.86 6.47
0.2 of the way from Γ to V: -1.24 -1.05 -0.88 -0.73 -0.64 -0.55 -0.30 -0.09 3.88 4.37 4.49 4.97 5.38 5.75 5.93 6.40
0.3 of the way from Γ to V: -1.24 -1.05 -0.89 -0.74 -0.62 -0.56 -0.33 -0.09 3.89 4.36 4.48 4.97 5.36 5.76 6.04 6.31
0.4 of the way from Γ to V: -1.25 -1.03 -0.90 -0.74 -0.63 -0.56 -0.36 -0.09 3.90 4.35 4.46 4.96 5.39 5.76 6.12 6.23
0.5 of the way from Γ to V: -1.27 -1.01 -0.91 -0.74 -0.65 -0.53 -0.41 -0.09 3.90 4.36 4.44 4.96 5.45 5.76 6.08 6.24
0.6 of the way from Γ to V: -1.31 -1.02 -0.89 -0.77 -0.69 -0.50 -0.44 -0.09 3.90 4.37 4.43 4.96 5.52 5.77 5.99 6.22
0.7 of the way from Γ to V: -1.30 -1.04 -0.88 -0.81 -0.72 -0.49 -0.42 -0.09 3.91 4.36 4.45 4.99 5.57 5.78 5.91 6.14
0.8 of the way from Γ to V: -1.25 -1.07 -0.91 -0.85 -0.75 -0.50 -0.36 -0.10 3.91 4.33 4.48 5.06 5.59 5.76 5.84 6.11
0.9 of the way from Γ to V: -1.18 -1.08 -0.96 -0.89 -0.76 -0.50 -0.32 -0.12 3.92 4.31 4.50 5.16 5.53 5.71 5.80 6.16
The density of states per eV and atom, smeared by 0.1 eV, against the energy in eV from the valence top. An orbital's share counts only what lies in the atoms' spheres. Energies with no states are left out. Columns: total, O p, Ti d, Se p.
-6.8: 0.12 0.06 0.00 0.02
-6.6: 0.40 0.20 0.00 0.08
-6.4: 0.34 0.17 0.00 0.07
-6.2: 0.41 0.20 0.00 0.08
-6.0: 0.46 0.22 0.01 0.09
-5.8: 0.42 0.20 0.01 0.08
-5.6: 0.62 0.31 0.01 0.12
-5.4: 0.60 0.29 0.01 0.12
-5.2: 0.48 0.24 0.01 0.10
-5.0: 0.49 0.23 0.00 0.10
-4.8: 0.48 0.22 0.01 0.09
-4.6: 0.36 0.16 0.01 0.08
-4.4: 0.27 0.12 0.00 0.06
-4.2: 0.16 0.07 0.00 0.03
-4.0: 0.21 0.12 0.01 0.01
-3.8: 0.33 0.19 0.01 0.02
-3.6: 0.21 0.12 0.01 0.01
-3.4: 0.43 0.26 0.02 0.01
-3.2: 0.49 0.29 0.02 0.02
-3.0: 0.51 0.31 0.02 0.02
-2.8: 0.60 0.37 0.02 0.02
-2.6: 0.72 0.45 0.02 0.02
-2.4: 0.77 0.49 0.02 0.02
-2.2: 0.78 0.50 0.02 0.02
-2.0: 0.61 0.40 0.02 0.01
-1.8: 0.74 0.48 0.02 0.02
-1.6: 0.79 0.52 0.02 0.02
-1.4: 0.84 0.57 0.02 0.02
-1.2: 0.85 0.59 0.02 0.02
-1.0: 0.90 0.64 0.02 0.02
-0.8: 0.95 0.68 0.02 0.02
-0.6: 0.79 0.56 0.01 0.03
-0.4: 0.70 0.48 0.01 0.03
-0.2: 0.64 0.42 0.01 0.05
0.0: 0.26 0.17 0.00 0.02
0.2: 0.01 0.00 0.00 0.00
3.6: 0.01 0.00 0.00 0.00
3.8: 0.27 0.02 0.18 0.01
4.0: 0.34 0.03 0.23 0.02
4.2: 0.20 0.03 0.12 0.01
4.4: 0.68 0.09 0.42 0.04
4.6: 0.36 0.05 0.23 0.01
4.8: 0.09 0.01 0.03 0.01
5.0: 0.38 0.06 0.11 0.07
5.2: 0.28 0.05 0.06 0.06
5.4: 0.48 0.09 0.06 0.11
5.6: 0.46 0.09 0.06 0.11
5.8: 0.42 0.08 0.07 0.09
6.0: 0.34 0.07 0.06 0.07
6.2: 0.28 0.06 0.04 0.06
6.4: 0.46 0.10 0.06 0.10
6.6: 0.41 0.10 0.06 0.09
6.8: 0.40 0.10 0.06 0.08
7.0: 0.41 0.11 0.07 0.08
7.2: 0.44 0.12 0.08 0.07
7.4: 0.31 0.08 0.04 0.05
7.6: 0.34 0.09 0.03 0.06
7.8: 0.27 0.08 0.03 0.05
8.0: 0.42 0.13 0.05 0.07
8.2: 0.32 0.10 0.04 0.06
8.4: 0.33 0.10 0.03 0.07
8.6: 0.06 0.02 0.01 0.01
8.8: 0.02 0.00 0.00 0.00
9.0: 0.05 0.01 0.00 0.01
9.2: 0.07 0.01 0.00 0.01
9.4: 0.09 0.01 0.00 0.01
9.6: 0.13 0.02 0.00 0.02
9.8: 0.11 0.01 0.00 0.02
10.0: 0.08 0.01 0.00 0.01
10.2: 0.11 0.01 0.00 0.01
10.4: 0.21 0.02 0.00 0.02
10.6: 0.25 0.03 0.00 0.02
10.8: 0.20 0.02 0.00 0.02
11.0: 0.30 0.03 0.00 0.02
11.2: 0.30 0.03 0.00 0.02
11.4: 0.33 0.04 0.00 0.02
11.6: 0.30 0.04 0.00 0.02
11.8: 0.29 0.03 0.00 0.01
12.0: 0.30 0.04 0.00 0.01
12.2: 0.34 0.04 0.00 0.02
12.4: 0.30 0.04 0.00 0.01
12.6: 0.38 0.05 0.00 0.02
12.8: 0.47 0.06 0.00 0.02
13.0: 0.41 0.05 0.00 0.02
13.2: 0.34 0.04 0.00 0.01
13.4: 0.35 0.04 0.00 0.01
13.6: 0.38 0.05 0.00 0.02
13.8: 0.23 0.03 0.00 0.01
14.0: 0.40 0.05 0.00 0.01

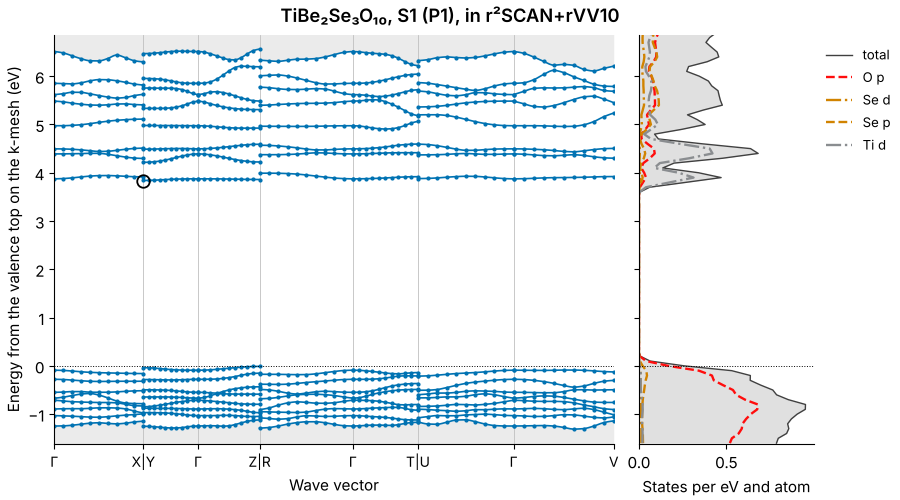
Bands and density of states of S1, in its cell of 16 atoms. The gap is 3.84 eV and indirect. The valence top lies at k = (0.00, -0.25, 0.25) in the calculated cell's axes with most weight on O p, and the conduction bottom at Y with most on Ti d. Dots are calculated levels and lines join them in order of energy; only 16 bands round the valence top were kept, and any others lie in the grey areas. A ring marks the conduction bottom.

S12, an ordered state, has 16 atoms in the cell that was calculated.
Its relaxation, from the learned potential's structure, with the volume in Å³/atom, the pressure in GPa, the largest force in eV/Å and the energy in meV/atom above the last step's:
12.780 +2.24 0.845 +2.96
12.527 +2.76 0.857 +3.08
12.692 -0.18 0.092 +0.55
12.693 -0.48 0.298 +1.10
12.709 +0.16 0.049 +0.06
12.684 +0.03 0.073 +0.14
12.686 0.00 0.012 0.00
Relaxed:
P1; a 4.626, b 6.633, c 7.282, α 73.0, β 71.9, γ 82.8
Ti 0.578 0.792 0.937
Be 0.817 0.399 0.291
Be 0.193 0.630 0.698
Se 0.440 0.346 0.023
Se 0.767 0.826 0.344
Se 0.262 0.186 0.625
O 0.335 0.022 0.844
O 0.112 0.393 0.719
O 0.320 0.595 0.897
O 0.616 0.489 0.128
O 0.627 0.244 0.495
O 0.416 0.764 0.497
O 0.892 0.780 0.742
O 0.124 0.258 0.203
O 0.951 0.596 0.319
O 0.667 0.911 0.119
Ti has 5 O at 1.70–2.11 Å, not counting any longer bonds; Be has 4 O at 1.59–1.67 Å; Se has 3 O at 1.66–1.77 Å.
By those neighbours, no two Ti share an anion; no two Be share an anion; no two Se share an anion. All the bonds between cations and anions together form a three-dimensional network.

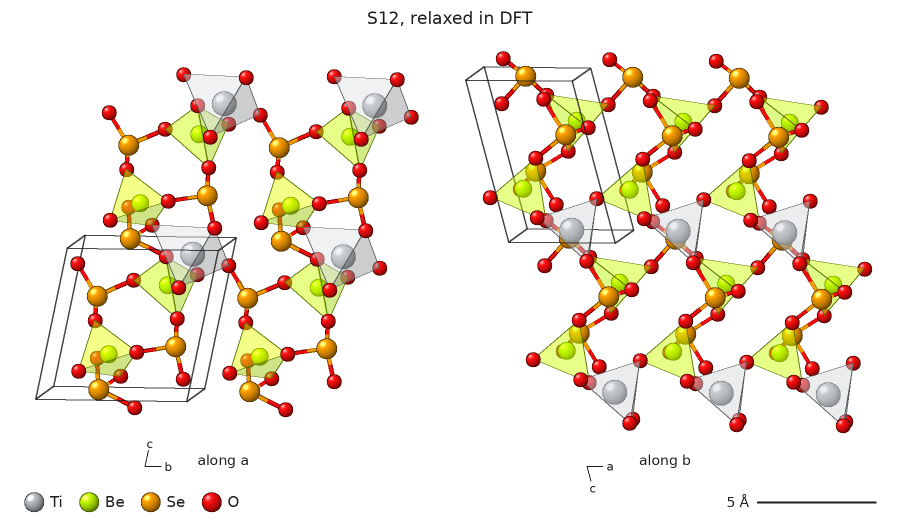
S12, relaxed in DFT, seen along a (left) and along b (right), with its conventional cell outlined. Polyhedra are drawn round Ti and Be.

Volume 12.69 Å³/atom. Energy +8.1 meV/atom above DFT's lowest, where the learned potential had +12.3 above its own lowest of these.
On the final k-mesh, 6×4×4, the largest force is 0.013 eV/Å.
The gap is 3.73 eV, and the smallest direct one 3.83 eV.
The valence top lies at R, and is 74% O p, 13% Se p and 7% Se s. Its inverse masses along x, y and z are 0.45, 0.35 and 0.01 per electron mass.
The conduction bottom lies at X, and is 79% Ti d, 9% O p and 6% Se p. Its inverse masses along x, y and z are 0.19, 0.46 and 0.25 per electron mass.
The relaxation and the bands in r²SCAN+rVV10 took 1154 s on 16 CPU cores (Intel(R) Xeon(R) Processor @ 2.80GHz).
In our DFT code, on that code's own k-mesh, r²SCAN without rVV10 gives a gap of 3.75 eV and the hybrid with 30.0% exact exchange 6.40 eV. That share is 1/ε∞, with ε∞ = 3.34 from r²SCAN's linear response for S1, since this one's own ε∞ wasn't calculated. Adding the shift gives 6.37 eV.
The bands nearest the valence top, in eV from it:
Γ: -1.26 -1.11 -1.07 -0.94 -0.85 -0.61 -0.42 -0.29 3.93 4.10 4.50 4.63 5.38 5.66 6.00 6.28
X: -1.28 -0.99 -0.96 -0.84 -0.76 -0.57 -0.29 -0.14 3.73 4.20 4.55 4.59 5.41 5.68 5.90 6.17
Y: -1.22 -1.17 -1.03 -0.79 -0.59 -0.51 -0.34 -0.13 3.95 4.18 4.45 4.83 5.55 5.78 6.06 6.30
Z: -1.23 -1.04 -0.90 -0.79 -0.75 -0.66 -0.52 -0.30 3.92 4.01 4.45 5.00 5.29 5.57 5.59 6.19
R: -1.26 -1.08 -1.00 -0.75 -0.57 -0.47 -0.41 0.00 3.83 4.28 4.62 4.99 5.62 5.83 6.01 6.18
T: -1.29 -1.09 -0.99 -0.85 -0.73 -0.55 -0.33 -0.14 3.98 4.17 4.41 5.14 5.39 5.80 6.06 6.17
U: -1.20 -1.12 -1.03 -0.84 -0.60 -0.48 -0.46 -0.14 3.81 4.11 4.50 4.95 5.31 5.41 5.73 6.39
V: -1.27 -1.18 -0.92 -0.79 -0.56 -0.47 -0.37 0.00 3.83 4.27 4.62 4.76 5.57 5.89 5.91 6.29
0.25 of the way from Γ to X: -1.22 -1.13 -1.04 -0.91 -0.82 -0.60 -0.42 -0.27 3.90 4.12 4.49 4.65 5.40 5.65 5.97 6.26
0.5 of the way from Γ to X: -1.24 -1.11 -0.97 -0.86 -0.77 -0.60 -0.38 -0.22 3.82 4.15 4.47 4.67 5.44 5.65 5.91 6.22
0.75 of the way from Γ to X: -1.27 -1.03 -0.94 -0.85 -0.75 -0.59 -0.32 -0.17 3.75 4.18 4.50 4.64 5.43 5.66 5.89 6.18
0.25 of the way from Y to Γ: -1.21 -1.12 -0.98 -0.81 -0.64 -0.54 -0.36 -0.17 3.95 4.17 4.46 4.79 5.51 5.74 6.02 6.30
0.5 of the way from Y to Γ: -1.27 -1.08 -0.93 -0.83 -0.74 -0.61 -0.37 -0.25 3.94 4.13 4.46 4.71 5.43 5.69 6.00 6.20
0.75 of the way from Y to Γ: -1.22 -1.14 -0.94 -0.91 -0.84 -0.63 -0.39 -0.30 3.94 4.11 4.49 4.65 5.39 5.66 6.01 6.22
0.25 of the way from Γ to Z: -1.19 -1.14 -1.03 -0.92 -0.84 -0.61 -0.46 -0.27 3.93 4.08 4.48 4.69 5.35 5.65 5.93 6.30
0.5 of the way from Γ to Z: -1.22 -1.07 -0.98 -0.86 -0.83 -0.61 -0.51 -0.26 3.93 4.05 4.46 4.83 5.30 5.63 5.79 6.27
0.75 of the way from Γ to Z: -1.24 -1.04 -0.91 -0.81 -0.78 -0.63 -0.53 -0.28 3.92 4.02 4.45 4.95 5.28 5.60 5.66 6.21
0.25 of the way from R to Γ: -1.18 -1.10 -1.01 -0.83 -0.66 -0.50 -0.37 -0.05 3.85 4.25 4.61 4.92 5.63 5.79 5.98 6.14
0.5 of the way from R to Γ: -1.18 -1.11 -1.02 -0.91 -0.79 -0.56 -0.35 -0.17 3.90 4.17 4.57 4.81 5.56 5.71 5.94 6.18
0.75 of the way from R to Γ: -1.23 -1.11 -1.03 -0.93 -0.85 -0.61 -0.38 -0.27 3.92 4.11 4.52 4.69 5.43 5.66 5.97 6.28
0.25 of the way from Γ to T: -1.25 -1.18 -1.00 -0.91 -0.84 -0.60 -0.40 -0.28 3.92 4.10 4.46 4.71 5.40 5.69 5.95 6.25
0.5 of the way from Γ to T: -1.24 -1.14 -0.96 -0.91 -0.79 -0.58 -0.37 -0.23 3.94 4.11 4.43 4.87 5.46 5.72 5.92 6.22
0.75 of the way from Γ to T: -1.23 -1.08 -0.99 -0.90 -0.74 -0.54 -0.36 -0.16 3.97 4.15 4.41 5.05 5.44 5.76 5.99 6.19
0.25 of the way from U to Γ: -1.23 -1.11 -1.00 -0.85 -0.66 -0.49 -0.45 -0.18 3.83 4.10 4.50 4.92 5.34 5.42 5.72 6.37
0.5 of the way from U to Γ: -1.24 -1.11 -0.94 -0.85 -0.77 -0.56 -0.44 -0.24 3.87 4.08 4.50 4.82 5.37 5.48 5.79 6.35
0.75 of the way from U to Γ: -1.21 -1.15 -0.99 -0.90 -0.84 -0.60 -0.45 -0.27 3.92 4.09 4.50 4.69 5.37 5.61 5.92 6.32
0.25 of the way from Γ to V: -1.17 -1.11 -0.97 -0.90 -0.84 -0.63 -0.36 -0.29 3.92 4.13 4.51 4.65 5.42 5.65 6.00 6.25
0.5 of the way from Γ to V: -1.23 -1.05 -0.95 -0.85 -0.68 -0.58 -0.32 -0.23 3.88 4.21 4.58 4.67 5.48 5.64 5.97 6.22
0.75 of the way from Γ to V: -1.25 -1.16 -0.91 -0.81 -0.54 -0.50 -0.38 -0.09 3.85 4.26 4.62 4.72 5.51 5.75 5.95 6.25
The density of states per eV and atom, smeared by 0.1 eV, against the energy in eV from the valence top. An orbital's share counts only what lies in the atoms' spheres. Energies with no states are left out. Columns: total, O p, Ti d, Se p.
-7.2: 0.01 0.01 0.00 0.00
-7.0: 0.14 0.07 0.00 0.03
-6.8: 0.29 0.15 0.00 0.05
-6.6: 0.17 0.09 0.00 0.03
-6.4: 0.24 0.12 0.00 0.05
-6.2: 0.65 0.32 0.01 0.13
-6.0: 0.42 0.21 0.01 0.08
-5.8: 0.62 0.31 0.01 0.13
-5.6: 0.78 0.39 0.02 0.16
-5.4: 0.50 0.25 0.01 0.11
-5.2: 0.46 0.21 0.01 0.10
-5.0: 0.12 0.05 0.00 0.02
-4.8: 0.24 0.10 0.00 0.05
-4.6: 0.37 0.16 0.00 0.08
-4.4: 0.44 0.20 0.01 0.08
-4.2: 0.21 0.10 0.00 0.04
-4.0: 0.29 0.16 0.01 0.02
-3.8: 0.36 0.20 0.01 0.03
-3.6: 0.39 0.23 0.02 0.02
-3.4: 0.42 0.25 0.02 0.02
-3.2: 0.45 0.27 0.03 0.01
-3.0: 0.50 0.30 0.02 0.01
-2.8: 0.48 0.29 0.02 0.01
-2.6: 0.54 0.33 0.02 0.01
-2.4: 0.73 0.46 0.02 0.02
-2.2: 0.82 0.52 0.02 0.02
-2.0: 0.62 0.40 0.02 0.01
-1.8: 0.75 0.50 0.02 0.01
-1.6: 0.79 0.53 0.02 0.02
-1.4: 0.95 0.65 0.02 0.02
-1.2: 0.94 0.66 0.02 0.02
-1.0: 0.93 0.67 0.01 0.02
-0.8: 0.92 0.66 0.01 0.02
-0.6: 0.79 0.56 0.01 0.03
-0.4: 0.75 0.50 0.01 0.04
-0.2: 0.51 0.33 0.00 0.04
0.0: 0.16 0.10 0.00 0.01
0.2: 0.01 0.00 0.00 0.00
3.6: 0.03 0.00 0.02 0.00
3.8: 0.35 0.03 0.23 0.02
4.0: 0.40 0.05 0.21 0.04
4.2: 0.43 0.07 0.16 0.08
4.4: 0.34 0.05 0.18 0.03
4.6: 0.41 0.06 0.22 0.04
4.8: 0.30 0.04 0.14 0.03
5.0: 0.22 0.03 0.11 0.02
5.2: 0.09 0.02 0.03 0.01
5.4: 0.41 0.08 0.10 0.07
5.6: 0.54 0.10 0.13 0.09
5.8: 0.48 0.09 0.11 0.09
6.0: 0.38 0.08 0.05 0.08
6.2: 0.48 0.11 0.04 0.11
6.4: 0.48 0.11 0.05 0.10
6.6: 0.37 0.09 0.04 0.08
6.8: 0.48 0.11 0.07 0.10
7.0: 0.42 0.10 0.07 0.08
7.2: 0.37 0.09 0.06 0.07
7.4: 0.40 0.11 0.04 0.09
7.6: 0.12 0.03 0.01 0.03
7.8: 0.14 0.04 0.00 0.03
8.0: 0.34 0.11 0.01 0.07
8.2: 0.34 0.11 0.03 0.06
8.4: 0.38 0.13 0.04 0.07
8.6: 0.05 0.02 0.00 0.01
8.8: 0.01 0.00 0.00 0.00
9.0: 0.04 0.00 0.00 0.00
9.2: 0.03 0.00 0.00 0.00
9.4: 0.06 0.01 0.00 0.00
9.6: 0.04 0.01 0.00 0.00
9.8: 0.14 0.02 0.00 0.01
10.0: 0.10 0.01 0.00 0.01
10.2: 0.14 0.02 0.00 0.01
10.4: 0.16 0.02 0.00 0.01
10.6: 0.15 0.02 0.00 0.01
10.8: 0.21 0.02 0.00 0.01
11.0: 0.24 0.03 0.00 0.02
11.2: 0.38 0.04 0.00 0.02
11.4: 0.36 0.04 0.00 0.02
11.6: 0.31 0.04 0.01 0.02
11.8: 0.27 0.03 0.01 0.02
12.0: 0.32 0.04 0.00 0.02

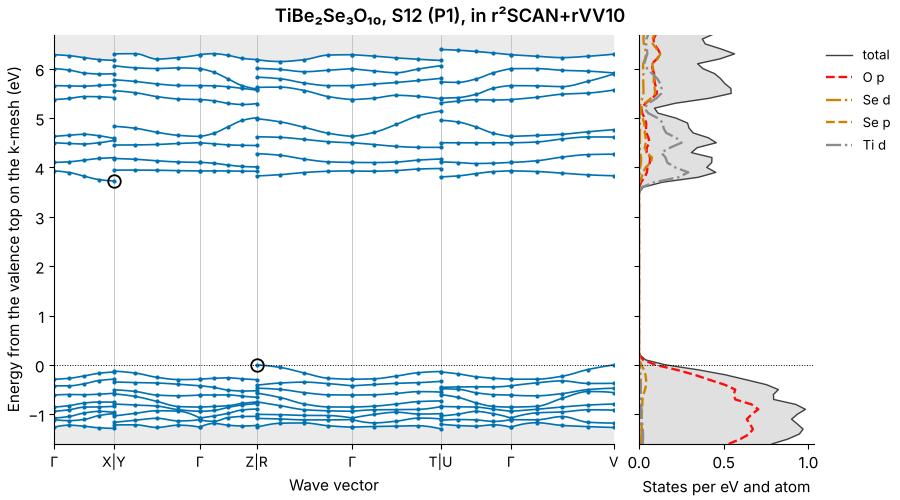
Bands and density of states of S12, in its cell of 16 atoms. The gap is 3.73 eV and indirect. The valence top lies at R with most weight on O p, and the conduction bottom at X with most on Ti d. Dots are calculated levels and lines join them in order of energy; only 16 bands round the valence top were kept, and any others lie in the grey areas. Rings mark the band edges.

S13, an ordered state, has 32 atoms in the cell that was calculated.
Its relaxation, from the learned potential's structure, with the volume in Å³/atom, the pressure in GPa, the largest force in eV/Å and the energy in meV/atom above the last step's:
13.113 +2.17 0.835 +2.72
12.852 +2.53 0.845 +2.93
13.082 -0.01 0.062 +0.15
13.050 -0.31 0.141 +0.58
13.039 +0.03 0.055 +0.03
13.021 +0.01 0.049 +0.08
13.028 +0.01 0.044 -0.01
13.031 -0.03 0.032 0.00
Relaxed:
P1; a 4.700, b 6.808, c 13.542, α 80.8, β 85.5, γ 77.5
Ti 0.883 0.196 0.174
Ti 0.320 0.214 0.612
Be 0.819 0.472 0.493
Be 0.386 0.932 0.294
Be 0.331 0.949 0.002
Be 0.906 0.526 0.788
Se 0.791 0.927 0.460
Se 0.415 0.477 0.328
Se 0.839 0.786 0.135
Se 0.246 0.393 0.966
Se 0.388 0.605 0.663
Se 0.991 0.962 0.824
O 0.642 0.973 0.205
O 0.570 0.390 0.218
O 0.038 0.383 0.078
O 0.117 0.120 0.268
O 0.611 0.780 0.048
O 0.483 0.923 0.406
O 0.039 0.974 0.082
O 0.289 0.723 0.279
O 0.725 0.483 0.380
O 0.449 0.156 0.981
O 0.136 0.450 0.693
O 0.217 0.046 0.726
O 0.630 0.012 0.570
O 0.584 0.512 0.764
O 0.081 0.277 0.519
O 0.987 0.375 0.889
O 0.560 0.430 0.581
O 0.965 0.753 0.776
O 0.244 0.859 0.909
O 0.917 0.681 0.509
Ti has 5 O at 1.69–2.09 Å, not counting any longer bonds; Be has 4 O at 1.59–1.69 Å; Se has 3 O at 1.66–1.78 Å.
By those neighbours, no two Ti share an anion; no two Be share an anion; no two Se share an anion. All the bonds between cations and anions together form a three-dimensional network.

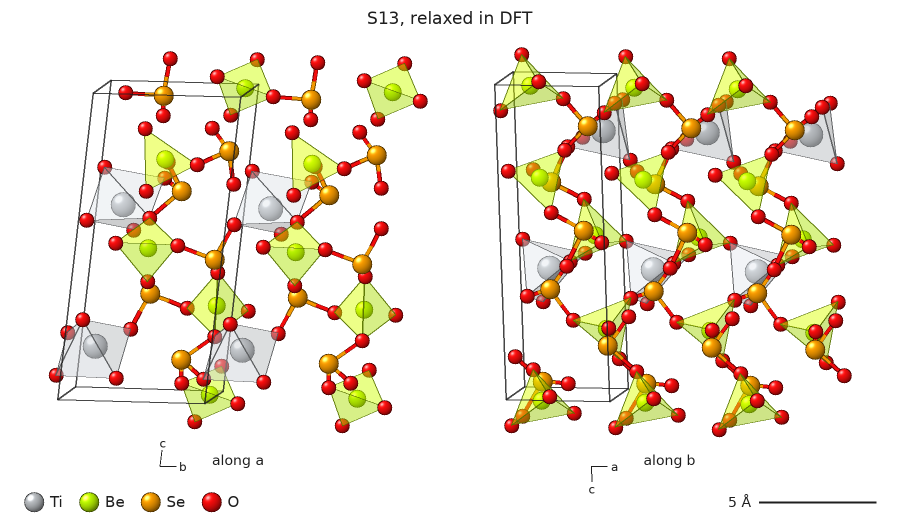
S13, relaxed in DFT, seen along a (left) and along b (right), with its conventional cell outlined. Polyhedra are drawn round Ti and Be.

Volume 13.03 Å³/atom. Energy +9.2 meV/atom above DFT's lowest, where the learned potential had +12.3 above its own lowest of these.
On the final k-mesh, 5×4×2, the largest force is 0.032 eV/Å.
The gap is 3.79 eV, and the smallest direct one 3.87 eV.
The valence top lies at V, and is 77% O p, 12% Se p and 6% Se s. Its inverse masses along x, y and z are 0.48, 0.17 and 0.37 per electron mass.
The conduction bottom lies at T, and is 80% Ti d, 10% O p and 5% Se p. Its inverse masses along x, y and z are 0.07, 0.27 and 0.13 per electron mass.
The relaxation and the bands in r²SCAN+rVV10 took 1865 s on 16 CPU cores (Intel(R) Xeon(R) Processor @ 2.80GHz).
In our DFT code, on that code's own k-mesh, r²SCAN without rVV10 gives a gap of 3.82 eV and the hybrid with 30.0% exact exchange 6.39 eV. That share is 1/ε∞, with ε∞ = 3.34 from r²SCAN's linear response for S1, since this one's own ε∞ wasn't calculated. Adding the shift gives 6.36 eV.
The bands nearest the valence top, in eV from it:
Γ: -0.72 -0.65 -0.61 -0.56 -0.51 -0.30 -0.21 -0.18 3.90 3.98 4.07 4.28 4.52 4.60 4.81 4.93
X: -0.73 -0.66 -0.56 -0.54 -0.36 -0.19 -0.13 -0.01 3.96 4.07 4.13 4.29 4.48 4.57 4.95 5.01
Y: -0.75 -0.65 -0.62 -0.56 -0.50 -0.32 -0.20 -0.14 3.89 3.96 4.08 4.29 4.53 4.60 4.84 4.90
Z: -0.70 -0.60 -0.52 -0.49 -0.37 -0.30 -0.19 -0.09 3.85 3.87 4.12 4.45 4.56 4.64 4.79 5.02
R: -0.68 -0.63 -0.54 -0.51 -0.23 -0.19 -0.10 0.01 3.89 3.94 4.27 4.47 4.64 4.65 4.80 5.04
T: -0.68 -0.66 -0.51 -0.40 -0.38 -0.34 -0.25 -0.04 3.83 3.89 4.12 4.44 4.56 4.65 4.79 5.00
U: -0.70 -0.65 -0.54 -0.51 -0.23 -0.15 -0.11 -0.01 3.89 3.95 4.25 4.46 4.65 4.65 4.85 5.00
V: -0.76 -0.65 -0.59 -0.52 -0.33 -0.23 -0.16 0.04 3.96 4.08 4.13 4.29 4.47 4.58 4.90 5.04
0.5 of the way from Γ to X: -0.72 -0.67 -0.60 -0.54 -0.41 -0.35 -0.22 -0.06 3.93 4.01 4.12 4.30 4.48 4.60 4.85 4.99
0.5 of the way from Y to Γ: -0.72 -0.66 -0.60 -0.57 -0.49 -0.32 -0.19 -0.17 3.90 3.97 4.08 4.28 4.52 4.60 4.82 4.92
0.5 of the way from Γ to Z: -0.72 -0.62 -0.55 -0.52 -0.40 -0.30 -0.25 -0.11 3.89 3.93 4.06 4.41 4.50 4.61 4.83 4.92
0.5 of the way from R to Γ: -0.75 -0.64 -0.58 -0.44 -0.39 -0.33 -0.20 -0.10 3.92 3.98 4.13 4.38 4.59 4.62 4.81 4.99
0.5 of the way from Γ to T: -0.73 -0.64 -0.54 -0.49 -0.46 -0.28 -0.23 -0.12 3.88 3.93 4.07 4.42 4.50 4.60 4.84 4.91
0.5 of the way from U to Γ: -0.75 -0.69 -0.56 -0.43 -0.39 -0.34 -0.18 -0.09 3.92 4.00 4.12 4.38 4.58 4.64 4.80 5.00
0.5 of the way from Γ to V: -0.73 -0.66 -0.57 -0.54 -0.40 -0.35 -0.20 -0.08 3.93 4.03 4.10 4.29 4.49 4.59 4.85 4.99
The density of states per eV and atom, smeared by 0.1 eV, against the energy in eV from the valence top. An orbital's share counts only what lies in the atoms' spheres. Energies with no states are left out. Columns: total, O p, Ti d, Se p.
-7.0: 0.05 0.02 0.00 0.01
-6.8: 0.21 0.10 0.00 0.04
-6.6: 0.29 0.15 0.00 0.05
-6.4: 0.14 0.07 0.00 0.03
-6.2: 0.52 0.26 0.01 0.10
-6.0: 0.49 0.24 0.01 0.10
-5.8: 0.54 0.26 0.01 0.11
-5.6: 0.76 0.38 0.01 0.16
-5.4: 0.68 0.34 0.01 0.14
-5.2: 0.48 0.23 0.01 0.10
-5.0: 0.44 0.20 0.01 0.10
-4.8: 0.32 0.13 0.00 0.07
-4.6: 0.41 0.17 0.00 0.09
-4.4: 0.30 0.13 0.00 0.06
-4.2: 0.04 0.02 0.00 0.01
-4.0: 0.17 0.10 0.01 0.01
-3.8: 0.30 0.17 0.01 0.02
-3.6: 0.37 0.22 0.02 0.01
-3.4: 0.54 0.32 0.03 0.02
-3.2: 0.35 0.21 0.02 0.01
-3.0: 0.43 0.26 0.02 0.01
-2.8: 0.61 0.37 0.03 0.01
-2.6: 0.62 0.38 0.03 0.01
-2.4: 0.63 0.40 0.02 0.01
-2.2: 0.71 0.45 0.02 0.02
-2.0: 0.72 0.46 0.02 0.02
-1.8: 0.75 0.49 0.02 0.02
-1.6: 0.76 0.51 0.02 0.01
-1.4: 0.86 0.59 0.02 0.02
-1.2: 1.00 0.69 0.02 0.02
-1.0: 1.00 0.71 0.02 0.02
-0.8: 0.98 0.70 0.01 0.02
-0.6: 0.80 0.57 0.01 0.02
-0.4: 0.63 0.43 0.01 0.03
-0.2: 0.62 0.40 0.01 0.05
0.0: 0.24 0.15 0.00 0.02
0.2: 0.01 0.01 0.00 0.00
3.8: 0.22 0.02 0.14 0.01
4.0: 0.49 0.05 0.28 0.04
4.2: 0.28 0.04 0.11 0.04
4.4: 0.35 0.05 0.17 0.04
4.6: 0.49 0.07 0.25 0.05
4.8: 0.33 0.05 0.18 0.03
5.0: 0.31 0.05 0.16 0.03
5.2: 0.16 0.03 0.04 0.03
5.4: 0.36 0.07 0.07 0.06
5.6: 0.51 0.10 0.09 0.09
5.8: 0.53 0.11 0.10 0.10
6.0: 0.52 0.11 0.09 0.10
6.2: 0.42 0.09 0.05 0.09
6.4: 0.42 0.09 0.05 0.09
6.6: 0.42 0.10 0.05 0.09
6.8: 0.42 0.10 0.05 0.09
7.0: 0.31 0.07 0.06 0.05
7.2: 0.41 0.10 0.07 0.08
7.4: 0.23 0.06 0.03 0.05
7.6: 0.26 0.07 0.01 0.05
7.8: 0.16 0.04 0.01 0.03
8.0: 0.28 0.08 0.01 0.05
8.2: 0.27 0.08 0.01 0.05
8.4: 0.28 0.09 0.03 0.05
8.6: 0.22 0.07 0.02 0.03
8.8: 0.10 0.03 0.01 0.01
9.0: 0.04 0.01 0.00 0.00
9.2: 0.04 0.01 0.00 0.01
9.4: 0.07 0.01 0.00 0.01
9.6: 0.07 0.01 0.00 0.01
9.8: 0.09 0.01 0.00 0.01
10.0: 0.15 0.02 0.00 0.01
10.2: 0.17 0.02 0.00 0.02
10.4: 0.13 0.01 0.00 0.01
10.6: 0.12 0.01 0.00 0.01
10.8: 0.24 0.03 0.00 0.02
11.0: 0.27 0.03 0.01 0.02
11.2: 0.28 0.03 0.00 0.02
11.4: 0.27 0.03 0.00 0.02

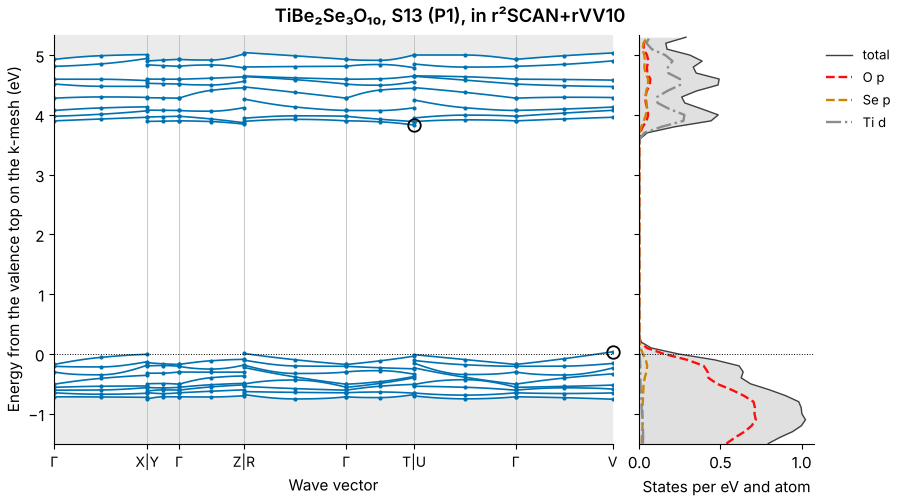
Bands and density of states of S13, in its cell of 32 atoms. The gap is 3.79 eV and indirect. The valence top lies at V with most weight on O p, and the conduction bottom at T with most on Ti d. Dots are calculated levels and lines join them in order of energy; only 16 bands round the valence top were kept, and any others lie in the grey areas. Rings mark the band edges.

S15, an ordered state, has 64 atoms in the cell that was calculated.
Relaxed:
P1; a 7.385, b 9.468, c 13.561, α 100.6, β 104.3, γ 108.2
Ti 0.740 0.356 0.077
Ti 0.751 0.833 0.092
Ti 0.744 0.344 0.569
Ti 0.776 0.848 0.597
Be 0.968 0.149 0.026
Be 0.394 0.069 0.331
Be 0.991 0.654 0.003
Be 0.401 0.556 0.385
Be 0.993 0.166 0.512
Be 0.389 0.060 0.835
Be 0.008 0.664 0.512
Be 0.382 0.534 0.886
Se 0.045 0.155 0.298
Se 0.672 0.388 0.353
Se 0.337 0.062 0.095
Se 0.065 0.672 0.288
Se 0.641 0.881 0.382
Se 0.343 0.548 0.096
Se 0.065 0.153 0.820
Se 0.654 0.363 0.851
Se 0.334 0.064 0.593
Se 0.046 0.644 0.784
Se 0.635 0.857 0.874
Se 0.361 0.553 0.596
O 0.559 0.245 0.409
O 0.417 0.041 0.216
O 0.833 0.007 0.205
O 0.496 0.459 0.313
O 0.923 0.282 0.093
O 0.175 0.047 0.340
O 0.806 0.502 0.485
O 0.361 0.471 0.474
O 0.159 0.135 0.104
O 0.928 0.174 0.390
O 0.574 0.736 0.446
O 0.577 0.699 0.146
O 0.843 0.528 0.198
O 0.451 0.940 0.384
O 0.947 0.780 0.082
O 0.207 0.564 0.304
O 0.768 0.983 0.001
O 0.531 0.237 0.117
O 0.207 0.655 0.062
O 0.986 0.692 0.395
O 0.561 0.229 0.918
O 0.385 0.107 0.727
O 0.855 0.015 0.717
O 0.481 0.439 0.816
O 0.952 0.301 0.580
O 0.182 0.036 0.861
O 0.803 0.488 0.981
O 0.363 0.457 0.981
O 0.217 0.185 0.568
O 0.945 0.173 0.909
O 0.545 0.719 0.939
O 0.593 0.709 0.644
O 0.818 0.503 0.694
O 0.436 0.905 0.840
O 0.973 0.793 0.593
O 0.169 0.525 0.812
O 0.821 0.995 0.505
O 0.571 0.177 0.599
O 0.216 0.658 0.577
O 0.961 0.683 0.887
Ti has 5 O at 1.69–2.12 Å, not counting any longer bonds; Be has 4 O at 1.58–1.69 Å; Se has 3 O at 1.66–1.78 Å.
By those neighbours, no two Ti share an anion; no two Be share an anion; no two Se share an anion. All the bonds between cations and anions together form a three-dimensional network.
Volume 13.07 Å³/atom. Energy +10.0 meV/atom above DFT's lowest, where the learned potential had +13.0 above its own lowest of these.
On the final k-mesh, 4×3×2, the largest force is 0.032 eV/Å.
The gap is 3.80 eV, and direct.
The valence top lies at k = (0.000, 0.000, 0.000) in the calculated cell's axes, and is 75% O p, 13% Se p and 7% Se s. Its inverse masses along x, y and z are 0.00, 0.33 and 0.30 per electron mass.
The conduction bottom lies at k = (0.000, 0.000, 0.000) in the calculated cell's axes, and is 80% Ti d, 10% O p and 5% Se p. Its inverse masses along x, y and z are 0.07, 0.16 and 0.39 per electron mass.
The relaxation and the bands in r²SCAN+rVV10 took 7140 s on 16 CPU cores (AMD EPYC).
In our DFT code, on that code's own k-mesh, r²SCAN without rVV10 gives a gap of 3.81 eV and the hybrid with 30.0% exact exchange 6.46 eV. That share is 1/ε∞, with ε∞ = 3.34 from r²SCAN's linear response for S1, since this one's own ε∞ wasn't calculated. Adding the shift gives 6.45 eV.

S2, an ordered state, has 16 atoms in the cell that was calculated.
Its relaxation, from the learned potential's structure, with the volume in Å³/atom, the pressure in GPa, the largest force in eV/Å and the energy in meV/atom above the last step's:
12.038 +2.41 0.776 +2.52
12.280 +1.36 0.771 +3.08
12.061 +0.16 0.068 +0.11
12.100 -0.38 0.157 +0.57
12.068 +0.07 0.032 0.00
12.080 -0.09 0.019 0.00
Relaxed:
P1; a 4.912, b 6.513, c 7.020, α 117.5, β 93.7, γ 100.2
Ti 0.346 0.918 0.890
Be 0.691 0.498 0.733
Be 0.758 0.313 0.285
Se 0.193 0.460 0.986
Se 0.764 0.808 0.537
Se 0.213 0.144 0.400
O 0.403 0.575 0.841
O 0.714 0.558 0.293
O 0.574 0.277 0.468
O 0.431 0.807 0.593
O 0.089 0.345 0.357
O 0.891 0.718 0.716
O 0.177 0.918 0.139
O 0.655 0.090 0.052
O 0.874 0.397 0.845
O 0.228 0.174 0.866
Ti has 5 O at 1.69–2.17 Å, not counting any longer bonds; Be has 4 O at 1.57–1.72 Å; Se has 3 O at 1.67–1.80 Å.
By those neighbours, no two Ti share an anion; the Be polyhedra share corners with one another and form isolated groups; no two Se share an anion. All the bonds between cations and anions together form a three-dimensional network.

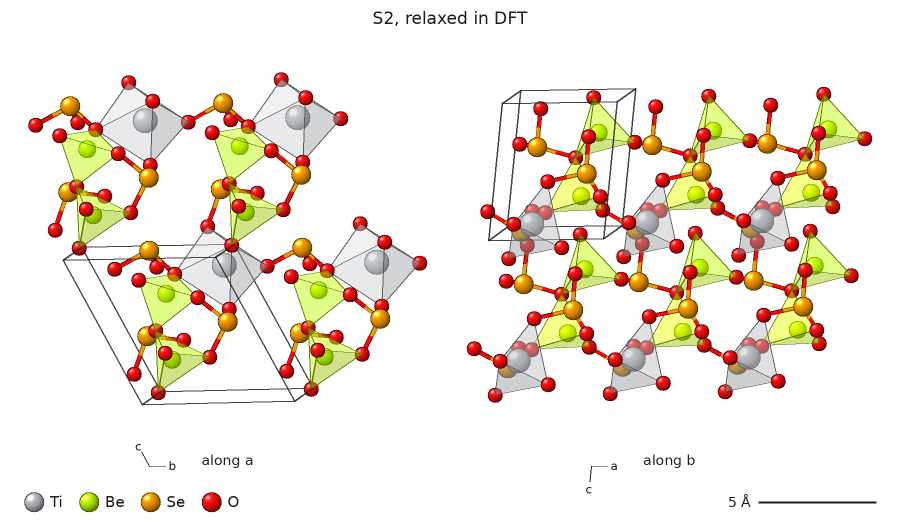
S2, relaxed in DFT, seen along a (left) and along b (right), with its conventional cell outlined. Polyhedra are drawn round Ti and Be.

Volume 12.08 Å³/atom. Energy +2.6 meV/atom above DFT's lowest, where the learned potential had +6.5 above its own lowest of these.
On the final k-mesh, 5×4×4, the largest force is 0.016 eV/Å.
The gap is 3.44 eV, and the smallest direct one 3.54 eV.
The valence top lies at R, and is 78% O p, 10% Se p and 6% Se s. Its inverse masses along x, y and z are 0.20, 0.49 and 0.13 per electron mass.
The conduction bottom lies at Γ, and is 82% Ti d, 7% O p and 6% Se p. Its inverse masses along x, y and z are 0.03, 0.76 and 0.26 per electron mass.
The relaxation and the bands in r²SCAN+rVV10 took 837 s on 16 CPU cores (Intel(R) Xeon(R) Processor @ 2.80GHz).
In our DFT code, on that code's own k-mesh, r²SCAN without rVV10 gives a gap of 3.48 eV and the hybrid with 30.0% exact exchange 6.17 eV. That share is 1/ε∞, with ε∞ = 3.34 from r²SCAN's linear response for S1, since this one's own ε∞ wasn't calculated. Adding the shift gives 6.14 eV.
The bands nearest the valence top, in eV from it:
Γ: -1.20 -0.99 -0.92 -0.89 -0.80 -0.60 -0.29 -0.08 3.46 4.20 4.33 4.71 5.36 5.69 5.92 6.29
X: -1.08 -0.97 -0.92 -0.83 -0.67 -0.50 -0.40 -0.24 3.79 4.21 4.31 5.18 5.38 5.50 6.01 6.17
Y: -1.39 -1.22 -1.00 -0.80 -0.64 -0.55 -0.40 -0.30 3.47 4.05 4.34 4.77 5.08 5.70 5.87 6.07
Z: -1.15 -1.07 -0.97 -0.85 -0.68 -0.60 -0.28 -0.04 3.58 4.27 4.40 5.02 5.36 5.39 6.03 6.18
R: -1.33 -1.24 -1.10 -0.89 -0.78 -0.57 -0.34 0.02 3.66 4.12 4.20 4.90 5.33 5.60 5.98 6.36
T: -1.40 -1.24 -0.99 -0.90 -0.70 -0.63 -0.41 -0.10 3.59 4.09 4.29 4.99 5.26 5.34 5.85 6.09
U: -1.17 -1.02 -0.99 -0.78 -0.69 -0.59 -0.40 -0.20 3.67 4.30 4.33 5.08 5.42 5.72 6.03 6.26
V: -1.40 -1.10 -1.01 -0.80 -0.64 -0.57 -0.26 -0.06 3.81 4.10 4.28 4.86 5.29 5.71 5.97 6.24
0.25 of the way from Γ to X: -1.24 -0.97 -0.92 -0.85 -0.80 -0.60 -0.34 -0.08 3.52 4.22 4.32 4.76 5.36 5.69 5.94 6.25
0.5 of the way from Γ to X: -1.18 -0.98 -0.89 -0.81 -0.78 -0.56 -0.41 -0.10 3.64 4.23 4.31 4.93 5.33 5.69 5.96 6.18
0.75 of the way from Γ to X: -1.08 -1.02 -0.88 -0.83 -0.71 -0.48 -0.46 -0.17 3.75 4.22 4.31 5.14 5.29 5.62 5.98 6.19
0.25 of the way from Y to Γ: -1.37 -1.19 -0.97 -0.85 -0.69 -0.58 -0.32 -0.28 3.47 4.08 4.34 4.76 5.09 5.64 5.91 6.13
0.5 of the way from Y to Γ: -1.30 -1.12 -0.94 -0.92 -0.73 -0.60 -0.32 -0.17 3.46 4.14 4.33 4.76 5.15 5.55 6.01 6.24
0.75 of the way from Y to Γ: -1.21 -1.04 -0.96 -0.91 -0.75 -0.60 -0.31 -0.10 3.46 4.19 4.33 4.73 5.30 5.55 6.04 6.29
0.25 of the way from Γ to Z: -1.17 -1.01 -0.94 -0.87 -0.79 -0.58 -0.30 -0.07 3.48 4.21 4.34 4.74 5.36 5.65 5.96 6.28
0.5 of the way from Γ to Z: -1.16 -1.04 -0.97 -0.85 -0.75 -0.57 -0.30 -0.06 3.52 4.23 4.37 4.82 5.34 5.58 6.02 6.24
0.75 of the way from Γ to Z: -1.18 -1.06 -0.97 -0.85 -0.70 -0.58 -0.29 -0.04 3.56 4.26 4.39 4.95 5.33 5.49 6.03 6.20
0.25 of the way from R to Γ: -1.32 -1.17 -1.11 -0.88 -0.76 -0.57 -0.32 0.01 3.64 4.15 4.22 4.87 5.23 5.65 5.97 6.36
0.5 of the way from R to Γ: -1.31 -1.09 -1.02 -0.84 -0.68 -0.60 -0.34 -0.02 3.58 4.20 4.27 4.83 5.15 5.64 6.01 6.34
0.75 of the way from R to Γ: -1.26 -0.99 -0.97 -0.83 -0.69 -0.63 -0.33 -0.06 3.50 4.21 4.32 4.76 5.28 5.60 6.01 6.33
0.25 of the way from Γ to T: -1.17 -1.02 -0.96 -0.86 -0.73 -0.63 -0.30 -0.07 3.48 4.19 4.33 4.78 5.29 5.47 6.05 6.32
0.5 of the way from Γ to T: -1.17 -1.10 -1.02 -0.90 -0.72 -0.57 -0.30 -0.09 3.51 4.14 4.31 4.90 5.15 5.48 5.94 6.17
0.75 of the way from Γ to T: -1.31 -1.21 -1.01 -0.94 -0.68 -0.58 -0.38 -0.09 3.56 4.09 4.29 5.00 5.17 5.44 5.81 6.12
0.25 of the way from U to Γ: -1.17 -1.00 -0.97 -0.84 -0.74 -0.54 -0.38 -0.19 3.65 4.29 4.33 5.03 5.42 5.72 5.99 6.21
0.5 of the way from U to Γ: -1.19 -1.01 -0.94 -0.87 -0.77 -0.54 -0.32 -0.16 3.57 4.27 4.33 4.91 5.39 5.69 5.97 6.17
0.75 of the way from U to Γ: -1.21 -1.02 -0.90 -0.87 -0.80 -0.58 -0.29 -0.10 3.50 4.22 4.33 4.77 5.37 5.69 5.94 6.24
0.25 of the way from Γ to V: -1.30 -0.98 -0.96 -0.87 -0.72 -0.58 -0.38 -0.07 3.53 4.20 4.32 4.73 5.32 5.71 5.95 6.30
0.5 of the way from Γ to V: -1.29 -1.05 -1.01 -0.83 -0.68 -0.56 -0.41 -0.07 3.66 4.20 4.28 4.76 5.32 5.70 6.00 6.24
0.75 of the way from Γ to V: -1.36 -1.14 -1.04 -0.78 -0.66 -0.56 -0.31 -0.07 3.77 4.14 4.28 4.82 5.33 5.65 6.05 6.20
The density of states per eV and atom, smeared by 0.1 eV, against the energy in eV from the valence top. An orbital's share counts only what lies in the atoms' spheres. Energies with no states are left out. Columns: total, O p, Ti d, Se p.
-6.8: 0.07 0.04 0.00 0.01
-6.6: 0.47 0.23 0.01 0.09
-6.4: 0.44 0.21 0.00 0.09
-6.2: 0.66 0.32 0.01 0.13
-6.0: 0.53 0.26 0.01 0.10
-5.8: 0.49 0.24 0.01 0.10
-5.6: 0.67 0.33 0.01 0.14
-5.4: 0.60 0.29 0.01 0.13
-5.2: 0.40 0.19 0.01 0.09
-5.0: 0.34 0.15 0.01 0.07
-4.8: 0.47 0.21 0.01 0.09
-4.6: 0.33 0.15 0.01 0.06
-4.4: 0.15 0.07 0.00 0.03
-4.2: 0.01 0.01 0.00 0.00
-4.0: 0.12 0.07 0.01 0.01
-3.8: 0.44 0.24 0.03 0.03
-3.6: 0.38 0.22 0.02 0.01
-3.4: 0.54 0.32 0.02 0.02
-3.2: 0.63 0.37 0.02 0.02
-3.0: 0.72 0.43 0.02 0.02
-2.8: 0.58 0.35 0.02 0.02
-2.6: 0.65 0.41 0.02 0.02
-2.4: 0.68 0.43 0.02 0.02
-2.2: 0.63 0.40 0.02 0.02
-2.0: 0.64 0.42 0.02 0.01
-1.8: 0.64 0.43 0.02 0.01
-1.6: 0.76 0.52 0.02 0.02
-1.4: 0.79 0.55 0.02 0.02
-1.2: 0.80 0.56 0.01 0.01
-1.0: 1.05 0.76 0.02 0.02
-0.8: 0.95 0.69 0.02 0.02
-0.6: 0.76 0.55 0.02 0.02
-0.4: 0.55 0.37 0.01 0.04
-0.2: 0.54 0.34 0.01 0.05
0.0: 0.24 0.15 0.00 0.02
0.2: 0.01 0.01 0.00 0.00
3.4: 0.09 0.01 0.06 0.00
3.6: 0.36 0.03 0.25 0.01
3.8: 0.17 0.02 0.12 0.01
4.0: 0.15 0.02 0.09 0.01
4.2: 0.69 0.08 0.42 0.04
4.4: 0.40 0.05 0.25 0.02
4.6: 0.04 0.00 0.02 0.00
4.8: 0.23 0.04 0.06 0.04
5.0: 0.34 0.06 0.07 0.06
5.2: 0.40 0.08 0.07 0.08
5.4: 0.40 0.08 0.06 0.09
5.6: 0.36 0.08 0.05 0.09
5.8: 0.31 0.07 0.05 0.07
6.0: 0.49 0.11 0.08 0.10
6.2: 0.52 0.12 0.07 0.12
6.4: 0.56 0.13 0.07 0.13
6.6: 0.33 0.08 0.05 0.08
6.8: 0.41 0.10 0.07 0.09
7.0: 0.33 0.08 0.07 0.06
7.2: 0.29 0.07 0.06 0.05
7.4: 0.26 0.08 0.03 0.05
7.6: 0.42 0.13 0.03 0.08
7.8: 0.32 0.09 0.02 0.07
8.0: 0.29 0.09 0.03 0.06
8.2: 0.33 0.10 0.04 0.06
8.4: 0.24 0.08 0.03 0.04
8.6: 0.05 0.01 0.01 0.01
9.0: 0.01 0.00 0.00 0.00
9.2: 0.01 0.00 0.00 0.00
9.4: 0.06 0.01 0.00 0.01
9.6: 0.05 0.00 0.00 0.00
9.8: 0.12 0.01 0.00 0.01
10.0: 0.11 0.01 0.00 0.01
10.2: 0.11 0.01 0.00 0.01
10.4: 0.12 0.01 0.00 0.01
10.6: 0.04 0.00 0.00 0.00
10.8: 0.10 0.01 0.00 0.00
11.0: 0.34 0.04 0.00 0.02
11.2: 0.18 0.02 0.00 0.01
11.4: 0.14 0.02 0.00 0.01
11.6: 0.32 0.04 0.00 0.02
11.8: 0.35 0.04 0.00 0.02
12.0: 0.43 0.05 0.00 0.02
12.2: 0.39 0.05 0.00 0.02
12.4: 0.32 0.04 0.00 0.02

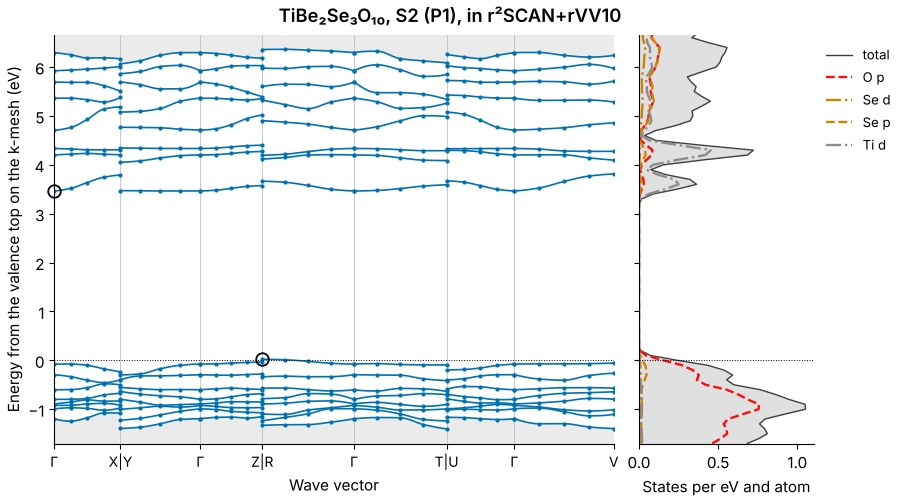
Bands and density of states of S2, in its cell of 16 atoms. The gap is 3.44 eV and indirect. The valence top lies at R with most weight on O p, and the conduction bottom at Γ with most on Ti d. Dots are calculated levels and lines join them in order of energy; only 16 bands round the valence top were kept, and any others lie in the grey areas. Rings mark the band edges.

S3, an ordered state, has 16 atoms in the cell that was calculated.
Its relaxation, from the learned potential's structure, with the volume in Å³/atom, the pressure in GPa, the largest force in eV/Å and the energy in meV/atom above the last step's:
12.787 +2.38 0.850 +2.64
13.043 +1.64 0.827 +3.05
12.783 +0.10 0.119 +0.36
12.801 -0.34 0.151 +0.30
12.817 +0.05 0.055 +0.01
12.811 +0.07 0.039 +0.02
12.804 +0.02 0.012 0.00
Relaxed:
P1; a 4.625, b 6.667, c 7.436, α 65.1, β 86.4, γ 80.0
Ti 0.553 0.393 0.494
Be 0.958 0.601 0.720
Be 0.887 0.530 0.115
Se 0.471 0.348 0.979
Se 0.124 0.020 0.743
Se 0.953 0.817 0.308
O 0.303 0.682 0.342
O 0.829 0.775 0.120
O 0.236 0.484 0.084
O 0.736 0.530 0.912
O 0.807 0.616 0.520
O 0.298 0.181 0.535
O 0.756 0.356 0.307
O 0.016 0.852 0.654
O 0.286 0.431 0.759
O 0.796 0.192 0.731
Ti has 5 O at 1.71–2.12 Å, not counting any longer bonds; Be has 4 O at 1.58–1.70 Å; Se has 3 O at 1.66–1.77 Å.
By those neighbours, no two Ti share an anion; the Be polyhedra share corners with one another and form isolated groups; no two Se share an anion. All the bonds between cations and anions together form a three-dimensional network.

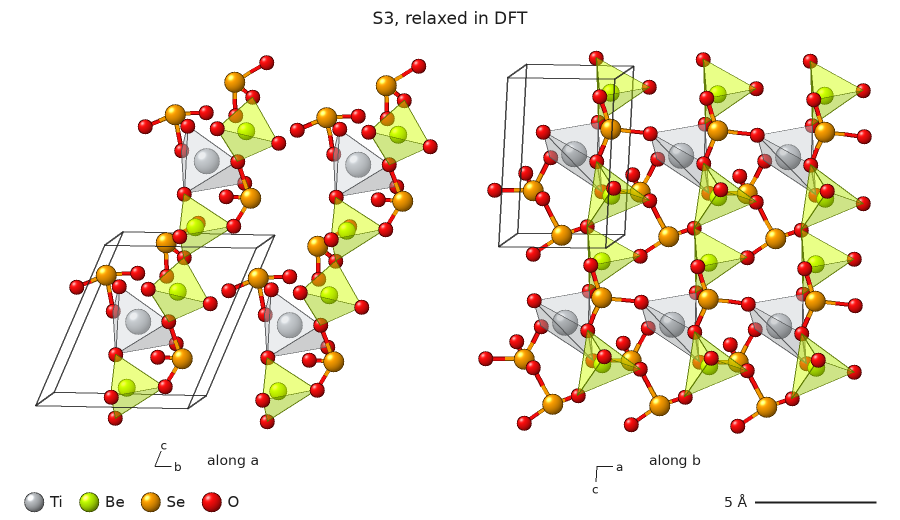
S3, relaxed in DFT, seen along a (left) and along b (right), with its conventional cell outlined. Polyhedra are drawn round Ti and Be.

Volume 12.80 Å³/atom. Energy +5.2 meV/atom above DFT's lowest, where the learned potential had +8.0 above its own lowest of these.
On the final k-mesh, 5×4×4, the largest force is 0.012 eV/Å.
The gap is 3.81 eV, and the smallest direct one 3.91 eV.
The valence top lies at Γ, and is 77% O p, 11% Se p and 6% Se s. Its inverse masses along x, y and z are 0.01, 0.14 and 0.04 per electron mass.
The conduction bottom lies at X, and is 75% Ti d, 11% O p and 8% Se p. Its inverse masses along x, y and z are 0.25, 0.22 and 0.16 per electron mass.
The relaxation and the bands in r²SCAN+rVV10 took 1193 s on 16 CPU cores (Intel(R) Xeon(R) Processor @ 2.80GHz).
In our DFT code, on that code's own k-mesh, r²SCAN without rVV10 gives a gap of 3.84 eV and the hybrid with 30.0% exact exchange 6.46 eV. That share is 1/ε∞, with ε∞ = 3.34 from r²SCAN's linear response for S1, since this one's own ε∞ wasn't calculated. Adding the shift gives 6.43 eV.
The bands nearest the valence top, in eV from it:
Γ: -1.11 -0.82 -0.80 -0.67 -0.59 -0.39 -0.22 0.00 3.91 4.33 4.48 4.91 5.46 5.92 6.01 6.21
X: -1.15 -0.99 -0.83 -0.72 -0.68 -0.40 -0.20 -0.11 3.81 4.26 4.65 4.89 5.37 5.79 5.97 6.49
Y: -1.03 -0.77 -0.76 -0.67 -0.55 -0.45 -0.36 -0.04 3.94 4.33 4.59 5.08 5.17 5.56 6.01 6.32
Z: -1.15 -1.07 -0.68 -0.63 -0.56 -0.40 -0.20 -0.04 3.97 4.30 4.57 5.21 5.43 5.77 6.03 6.07
R_2: -1.15 -0.98 -0.89 -0.70 -0.54 -0.41 -0.23 -0.11 3.87 4.37 4.53 4.68 5.19 5.69 6.02 6.38
T_2: -1.15 -0.99 -0.88 -0.62 -0.58 -0.31 -0.16 -0.07 3.96 4.22 4.63 5.15 5.36 5.73 5.91 6.48
U_2: -1.28 -1.12 -0.85 -0.58 -0.51 -0.35 -0.24 -0.17 3.92 4.37 4.53 4.76 5.26 5.90 6.22 6.34
V_2: -1.23 -1.05 -0.78 -0.71 -0.62 -0.43 -0.24 -0.09 3.86 4.34 4.52 4.82 5.62 5.74 6.02 6.31
0.25 of the way from Γ to X: -1.01 -0.92 -0.81 -0.68 -0.59 -0.44 -0.26 -0.01 3.92 4.31 4.52 4.92 5.41 5.86 6.02 6.29
0.5 of the way from Γ to X: -1.02 -0.96 -0.85 -0.71 -0.61 -0.42 -0.29 -0.06 3.90 4.30 4.59 4.91 5.34 5.76 5.99 6.46
0.75 of the way from Γ to X: -1.11 -0.95 -0.87 -0.73 -0.64 -0.41 -0.18 -0.14 3.83 4.29 4.63 4.89 5.37 5.70 6.01 6.50
0.25 of the way from Y to Γ: -1.01 -0.79 -0.76 -0.68 -0.56 -0.45 -0.33 -0.03 3.94 4.33 4.57 5.02 5.25 5.60 6.00 6.35
0.5 of the way from Y to Γ: -0.98 -0.86 -0.74 -0.69 -0.59 -0.43 -0.28 -0.01 3.93 4.33 4.52 4.96 5.36 5.70 5.99 6.34
0.75 of the way from Y to Γ: -1.02 -0.88 -0.74 -0.69 -0.60 -0.40 -0.23 0.00 3.92 4.33 4.49 4.92 5.44 5.83 6.00 6.27
0.25 of the way from Γ to Z: -1.11 -0.90 -0.77 -0.67 -0.55 -0.40 -0.21 -0.01 3.92 4.33 4.49 4.95 5.44 5.89 6.06 6.17
0.5 of the way from Γ to Z: -1.11 -1.00 -0.72 -0.67 -0.50 -0.42 -0.20 -0.03 3.94 4.32 4.53 5.04 5.39 5.90 6.05 6.12
0.75 of the way from Γ to Z: -1.12 -1.06 -0.69 -0.65 -0.53 -0.41 -0.20 -0.04 3.96 4.31 4.56 5.17 5.39 5.85 6.00 6.10
0.25 of the way from R_2 to Γ: -1.14 -0.91 -0.86 -0.70 -0.57 -0.40 -0.25 -0.14 3.88 4.38 4.56 4.74 5.25 5.71 5.99 6.36
0.5 of the way from R_2 to Γ: -1.06 -0.91 -0.82 -0.74 -0.65 -0.42 -0.27 -0.09 3.92 4.33 4.59 4.91 5.30 5.71 6.02 6.32
0.75 of the way from R_2 to Γ: -1.08 -0.86 -0.82 -0.67 -0.62 -0.49 -0.23 -0.01 3.94 4.28 4.55 4.98 5.35 5.78 6.03 6.41
0.25 of the way from Γ to T_2: -1.07 -0.84 -0.80 -0.67 -0.58 -0.42 -0.19 0.00 3.92 4.30 4.50 4.94 5.45 5.85 6.02 6.29
0.5 of the way from Γ to T_2: -1.03 -0.91 -0.83 -0.68 -0.55 -0.44 -0.14 -0.02 3.94 4.26 4.55 5.02 5.41 5.79 5.97 6.42
0.75 of the way from Γ to T_2: -1.08 -0.99 -0.85 -0.66 -0.56 -0.37 -0.14 -0.06 3.96 4.23 4.60 5.10 5.37 5.76 5.92 6.47
0.25 of the way from U_2 to Γ: -1.18 -1.06 -0.85 -0.62 -0.53 -0.39 -0.24 -0.14 3.93 4.36 4.56 4.79 5.35 5.90 6.11 6.35
0.5 of the way from U_2 to Γ: -1.04 -0.95 -0.87 -0.69 -0.58 -0.46 -0.25 -0.07 3.95 4.31 4.56 4.90 5.38 5.85 6.13 6.33
0.75 of the way from U_2 to Γ: -1.02 -0.93 -0.77 -0.68 -0.64 -0.45 -0.22 -0.01 3.95 4.29 4.53 4.98 5.35 5.83 6.11 6.28
0.25 of the way from Γ to V_2: -1.02 -0.90 -0.75 -0.71 -0.63 -0.43 -0.24 -0.01 3.94 4.31 4.50 4.92 5.39 5.85 6.05 6.23
0.5 of the way from Γ to V_2: -1.12 -0.97 -0.81 -0.65 -0.62 -0.49 -0.27 -0.05 3.93 4.31 4.54 4.89 5.31 5.84 6.07 6.25
0.75 of the way from Γ to V_2: -1.21 -1.06 -0.78 -0.71 -0.57 -0.46 -0.24 -0.11 3.89 4.34 4.53 4.83 5.46 5.81 6.03 6.32
The density of states per eV and atom, smeared by 0.1 eV, against the energy in eV from the valence top. An orbital's share counts only what lies in the atoms' spheres. Energies with no states are left out. Columns: total, O p, Ti d, Se p.
-6.8: 0.04 0.02 0.00 0.01
-6.6: 0.43 0.21 0.00 0.08
-6.4: 0.43 0.21 0.00 0.08
-6.2: 0.44 0.22 0.00 0.09
-6.0: 0.55 0.27 0.01 0.11
-5.8: 0.56 0.28 0.01 0.12
-5.6: 0.49 0.25 0.01 0.10
-5.4: 0.59 0.29 0.01 0.12
-5.2: 0.53 0.25 0.01 0.11
-5.0: 0.30 0.14 0.00 0.06
-4.8: 0.25 0.11 0.00 0.05
-4.6: 0.41 0.18 0.01 0.08
-4.4: 0.38 0.17 0.01 0.08
-4.2: 0.26 0.12 0.00 0.05
-4.0: 0.38 0.22 0.01 0.02
-3.8: 0.36 0.21 0.01 0.02
-3.6: 0.40 0.23 0.01 0.02
-3.4: 0.25 0.15 0.01 0.01
-3.2: 0.36 0.21 0.01 0.02
-3.0: 0.46 0.28 0.02 0.02
-2.8: 0.52 0.31 0.02 0.02
-2.6: 0.60 0.37 0.02 0.02
-2.4: 0.70 0.44 0.02 0.01
-2.2: 0.70 0.44 0.02 0.01
-2.0: 0.58 0.37 0.02 0.01
-1.8: 0.68 0.45 0.02 0.01
-1.6: 0.80 0.53 0.02 0.02
-1.4: 0.90 0.61 0.02 0.02
-1.2: 0.83 0.57 0.02 0.02
-1.0: 0.76 0.53 0.01 0.02
-0.8: 0.90 0.63 0.02 0.02
-0.6: 0.95 0.67 0.02 0.03
-0.4: 0.83 0.58 0.01 0.03
-0.2: 0.80 0.55 0.01 0.04
0.0: 0.32 0.21 0.00 0.02
0.2: 0.01 0.01 0.00 0.00
3.6: 0.01 0.00 0.00 0.00
3.8: 0.27 0.02 0.17 0.02
4.0: 0.34 0.03 0.22 0.02
4.2: 0.23 0.03 0.13 0.01
4.4: 0.53 0.07 0.31 0.03
4.6: 0.51 0.07 0.30 0.03
4.8: 0.31 0.06 0.08 0.05
5.0: 0.25 0.05 0.06 0.04
5.2: 0.24 0.04 0.06 0.04
5.4: 0.39 0.06 0.10 0.08
5.6: 0.23 0.04 0.04 0.05
5.8: 0.43 0.09 0.06 0.10
6.0: 0.50 0.10 0.07 0.12
6.2: 0.41 0.09 0.06 0.09
6.4: 0.47 0.10 0.08 0.10
6.6: 0.43 0.10 0.07 0.09
6.8: 0.34 0.08 0.06 0.07
7.0: 0.34 0.08 0.06 0.06
7.2: 0.47 0.11 0.07 0.08
7.4: 0.28 0.07 0.04 0.05
7.6: 0.34 0.09 0.02 0.07
7.8: 0.28 0.08 0.02 0.05
8.0: 0.36 0.11 0.04 0.07
8.2: 0.19 0.06 0.02 0.04
8.4: 0.31 0.09 0.04 0.05
8.6: 0.27 0.08 0.03 0.05
8.8: 0.02 0.01 0.00 0.00
9.0: 0.02 0.00 0.00 0.00
9.2: 0.03 0.00 0.00 0.00
9.4: 0.06 0.01 0.00 0.01
9.6: 0.11 0.01 0.00 0.01
9.8: 0.10 0.01 0.00 0.01
10.0: 0.06 0.01 0.00 0.01
10.2: 0.09 0.01 0.00 0.01
10.4: 0.22 0.02 0.00 0.03
10.6: 0.24 0.03 0.00 0.03
10.8: 0.23 0.02 0.00 0.03
11.0: 0.28 0.03 0.00 0.03
11.2: 0.33 0.04 0.00 0.03
11.4: 0.14 0.02 0.00 0.01
11.6: 0.25 0.03 0.00 0.02
11.8: 0.34 0.04 0.00 0.02
12.0: 0.42 0.05 0.00 0.02
12.2: 0.25 0.03 0.00 0.01

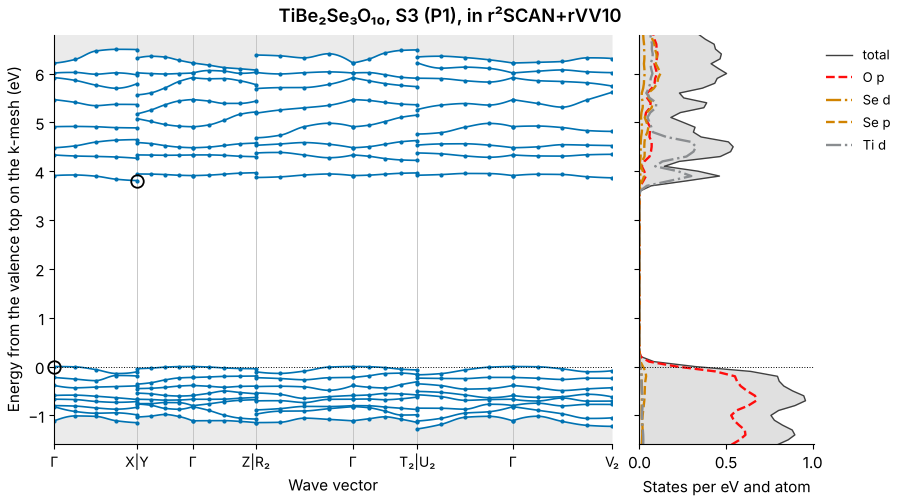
Bands and density of states of S3, in its cell of 16 atoms. The gap is 3.81 eV and indirect. The valence top lies at Γ with most weight on O p, and the conduction bottom at X with most on Ti d. Dots are calculated levels and lines join them in order of energy; only 16 bands round the valence top were kept, and any others lie in the grey areas. Rings mark the band edges.

S4, an ordered state, has 16 atoms in the cell that was calculated.
Its relaxation, from the learned potential's structure, with the volume in Å³/atom, the pressure in GPa, the largest force in eV/Å and the energy in meV/atom above the last step's:
13.459 +2.10 0.796 +2.73
13.191 +2.46 0.797 +2.88
13.344 -0.05 0.138 +0.30
13.406 -0.36 0.152 +0.55
13.367 +0.06 0.061 +0.04
13.341 +0.08 0.037 +0.08
13.343 +0.01 0.013 0.00
Relaxed:
P1; a 4.991, b 6.490, c 7.702, α 106.5, β 108.9, γ 102.1
Ti 0.676 0.177 0.773
Be 0.318 0.073 0.019
Be 0.128 0.671 0.412
Se 0.312 0.623 0.081
Se 0.781 0.736 0.647
Se 0.124 0.184 0.351
O 0.475 0.832 0.589
O 0.428 0.240 0.569
O 0.013 0.433 0.859
O 0.907 0.793 0.483
O 0.546 0.212 0.953
O 0.111 0.707 0.212
O 0.967 0.997 0.847
O 0.048 0.426 0.423
O 0.322 0.244 0.219
O 0.396 0.841 0.009
Ti has 5 O at 1.69–2.09 Å, not counting any longer bonds; Be has 4 O at 1.59–1.69 Å; Se has 3 O at 1.67–1.75 Å.
By those neighbours, no two Ti share an anion; no two Be share an anion; no two Se share an anion. All the bonds between cations and anions together form a three-dimensional network.

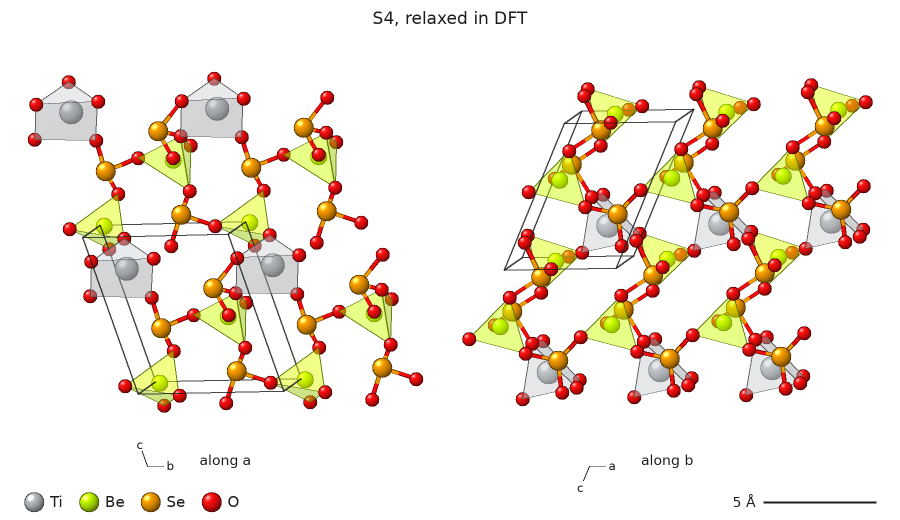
S4, relaxed in DFT, seen along a (left) and along b (right), with its conventional cell outlined. Polyhedra are drawn round Ti and Be.

Volume 13.34 Å³/atom. Energy +9.0 meV/atom above DFT's lowest, where the learned potential had +9.9 above its own lowest of these.
On the final k-mesh, 5×4×4, the largest force is 0.012 eV/Å.
The gap is 3.84 eV, and the smallest direct one 3.98 eV.
The valence top lies at Y, and is 74% O p, 14% Se p and 7% Se s. Its inverse masses along x, y and z are 0.25, 0.27 and 0.51 per electron mass.
The conduction bottom lies at X, and is 76% Ti d, 12% O p and 7% Se p. Its inverse masses along x, y and z are 0.12, 0.35 and 0.02 per electron mass.
The relaxation and the bands in r²SCAN+rVV10 took 1197 s on 16 CPU cores (Intel(R) Xeon(R) Processor @ 2.80GHz).
In our DFT code, on that code's own k-mesh, r²SCAN without rVV10 gives a gap of 3.86 eV and the hybrid with 30.0% exact exchange 6.46 eV. That share is 1/ε∞, with ε∞ = 3.34 from r²SCAN's linear response for S1, since this one's own ε∞ wasn't calculated. Adding the shift gives 6.43 eV.
The bands nearest the valence top, in eV from it:
Γ: -1.28 -1.11 -0.92 -0.81 -0.74 -0.57 -0.46 -0.09 3.98 4.12 4.63 4.83 5.45 5.56 5.82 6.11
X: -1.15 -1.05 -0.92 -0.73 -0.67 -0.55 -0.31 -0.11 3.87 4.26 4.59 4.88 5.48 5.61 5.77 6.12
Y: -1.19 -1.14 -1.04 -0.92 -0.80 -0.61 -0.37 0.03 4.04 4.20 4.54 4.87 5.35 5.77 5.81 6.06
Z: -1.25 -1.15 -0.92 -0.83 -0.72 -0.41 -0.35 -0.21 4.05 4.08 4.65 4.86 5.14 5.59 5.78 5.92
R: -1.13 -1.06 -0.97 -0.93 -0.73 -0.47 -0.26 -0.07 3.98 4.42 4.74 4.85 5.50 5.58 5.87 6.25
T: -1.31 -1.11 -1.01 -0.76 -0.71 -0.57 -0.37 -0.21 4.04 4.22 4.58 4.94 5.37 5.68 5.82 6.11
U: -1.04 -0.95 -0.87 -0.74 -0.59 -0.46 -0.33 -0.13 3.92 4.29 4.65 4.92 5.39 5.50 5.79 6.04
V: -1.23 -1.07 -1.00 -0.74 -0.69 -0.36 -0.18 -0.15 3.91 4.28 4.70 4.90 5.42 5.70 5.73 6.17
0.25 of the way from Γ to X: -1.20 -1.07 -0.95 -0.80 -0.72 -0.56 -0.45 -0.10 3.97 4.14 4.64 4.85 5.42 5.59 5.80 6.15
0.5 of the way from Γ to X: -1.15 -1.05 -0.99 -0.76 -0.69 -0.57 -0.41 -0.11 3.93 4.18 4.63 4.87 5.42 5.62 5.77 6.20
0.75 of the way from Γ to X: -1.16 -1.05 -0.94 -0.74 -0.68 -0.57 -0.34 -0.11 3.89 4.24 4.61 4.88 5.46 5.62 5.77 6.15
0.25 of the way from Y to Γ: -1.28 -1.10 -0.99 -0.92 -0.77 -0.60 -0.40 0.02 4.04 4.18 4.55 4.87 5.38 5.68 5.74 6.15
0.5 of the way from Y to Γ: -1.25 -1.13 -0.93 -0.88 -0.73 -0.57 -0.47 -0.03 4.02 4.15 4.59 4.86 5.43 5.59 5.69 6.19
0.75 of the way from Y to Γ: -1.24 -1.12 -0.93 -0.82 -0.73 -0.55 -0.49 -0.07 4.00 4.12 4.62 4.84 5.46 5.55 5.73 6.21
0.25 of the way from Γ to Z: -1.26 -1.10 -0.92 -0.85 -0.72 -0.53 -0.46 -0.10 4.00 4.11 4.64 4.85 5.39 5.57 5.75 6.22
0.5 of the way from Γ to Z: -1.24 -1.09 -0.94 -0.88 -0.69 -0.53 -0.39 -0.14 4.02 4.09 4.64 4.87 5.25 5.61 5.68 6.19
0.75 of the way from Γ to Z: -1.25 -1.12 -0.94 -0.85 -0.70 -0.47 -0.33 -0.19 4.05 4.08 4.65 4.87 5.17 5.61 5.71 6.02
0.25 of the way from R to Γ: -1.10 -1.07 -1.00 -0.87 -0.74 -0.51 -0.31 -0.06 3.97 4.34 4.72 4.84 5.50 5.67 5.87 6.19
0.5 of the way from R to Γ: -1.12 -1.09 -1.02 -0.89 -0.69 -0.57 -0.40 -0.05 3.96 4.21 4.70 4.83 5.49 5.71 5.86 6.12
0.75 of the way from R to Γ: -1.21 -1.13 -0.97 -0.86 -0.70 -0.57 -0.45 -0.07 3.97 4.13 4.66 4.83 5.47 5.62 5.82 6.13
0.25 of the way from Γ to T: -1.23 -1.09 -0.98 -0.84 -0.74 -0.55 -0.48 -0.07 4.01 4.11 4.62 4.86 5.48 5.57 5.84 6.09
0.5 of the way from Γ to T: -1.20 -1.10 -0.94 -0.93 -0.73 -0.59 -0.44 -0.08 4.06 4.11 4.59 4.89 5.49 5.61 5.88 6.05
0.75 of the way from Γ to T: -1.25 -1.13 -0.99 -0.78 -0.72 -0.60 -0.39 -0.15 4.05 4.19 4.58 4.92 5.42 5.66 5.85 6.08
0.25 of the way from U to Γ: -1.05 -0.96 -0.90 -0.78 -0.59 -0.49 -0.35 -0.10 3.93 4.26 4.65 4.91 5.40 5.50 5.76 6.11
0.5 of the way from U to Γ: -1.11 -1.02 -0.93 -0.84 -0.61 -0.55 -0.39 -0.08 3.95 4.20 4.65 4.87 5.43 5.50 5.74 6.23
0.75 of the way from U to Γ: -1.20 -1.09 -0.93 -0.84 -0.67 -0.56 -0.44 -0.09 3.98 4.14 4.64 4.84 5.46 5.52 5.78 6.21
0.25 of the way from Γ to V: -1.18 -1.12 -0.94 -0.83 -0.72 -0.54 -0.47 -0.10 3.96 4.13 4.67 4.84 5.40 5.60 5.74 6.22
0.5 of the way from Γ to V: -1.13 -1.04 -0.95 -0.86 -0.63 -0.55 -0.40 -0.13 3.92 4.20 4.70 4.86 5.41 5.57 5.79 6.13
0.75 of the way from Γ to V: -1.16 -1.08 -0.97 -0.77 -0.65 -0.45 -0.26 -0.16 3.91 4.26 4.71 4.88 5.44 5.64 5.73 6.12
The density of states per eV and atom, smeared by 0.1 eV, against the energy in eV from the valence top. An orbital's share counts only what lies in the atoms' spheres. Energies with no states are left out. Columns: total, O p, Ti d, Se p.
-6.8: 0.04 0.02 0.00 0.01
-6.6: 0.39 0.19 0.00 0.07
-6.4: 0.30 0.15 0.00 0.06
-6.2: 0.40 0.19 0.00 0.08
-6.0: 0.50 0.24 0.01 0.10
-5.8: 0.63 0.32 0.01 0.13
-5.6: 0.91 0.46 0.02 0.19
-5.4: 0.65 0.33 0.01 0.14
-5.2: 0.52 0.26 0.01 0.11
-5.0: 0.33 0.14 0.00 0.07
-4.8: 0.42 0.18 0.00 0.09
-4.6: 0.36 0.15 0.00 0.08
-4.4: 0.15 0.06 0.00 0.03
-4.2: 0.01 0.01 0.00 0.00
-4.0: 0.02 0.01 0.00 0.00
-3.8: 0.38 0.22 0.02 0.02
-3.6: 0.41 0.24 0.02 0.02
-3.4: 0.50 0.30 0.03 0.02
-3.2: 0.45 0.28 0.03 0.01
-3.0: 0.40 0.24 0.02 0.01
-2.8: 0.60 0.37 0.03 0.01
-2.6: 0.66 0.41 0.02 0.01
-2.4: 0.68 0.43 0.02 0.01
-2.2: 0.68 0.44 0.02 0.01
-2.0: 0.73 0.48 0.02 0.01
-1.8: 0.72 0.47 0.02 0.02
-1.6: 0.74 0.49 0.02 0.02
-1.4: 0.93 0.63 0.02 0.02
-1.2: 0.96 0.66 0.02 0.02
-1.0: 1.07 0.75 0.02 0.02
-0.8: 0.92 0.65 0.01 0.02
-0.6: 0.78 0.55 0.01 0.02
-0.4: 0.65 0.45 0.01 0.03
-0.2: 0.55 0.35 0.01 0.05
0.0: 0.28 0.17 0.00 0.03
0.2: 0.01 0.01 0.00 0.00
3.8: 0.13 0.01 0.08 0.01
4.0: 0.51 0.05 0.30 0.04
4.2: 0.45 0.07 0.14 0.09
4.4: 0.21 0.03 0.07 0.04
4.6: 0.45 0.06 0.27 0.02
4.8: 0.49 0.07 0.29 0.03
5.0: 0.27 0.04 0.15 0.02
5.2: 0.14 0.02 0.03 0.03
5.4: 0.47 0.09 0.08 0.09
5.6: 0.62 0.12 0.13 0.11
5.8: 0.56 0.11 0.13 0.09
6.0: 0.31 0.07 0.05 0.06
6.2: 0.47 0.11 0.05 0.10
6.4: 0.40 0.09 0.05 0.09
6.6: 0.34 0.08 0.05 0.07
6.8: 0.41 0.10 0.07 0.07
7.0: 0.36 0.09 0.06 0.07
7.2: 0.26 0.07 0.03 0.05
7.4: 0.15 0.04 0.01 0.03
7.6: 0.28 0.07 0.01 0.06
7.8: 0.21 0.06 0.01 0.04
8.0: 0.19 0.05 0.00 0.04
8.2: 0.37 0.11 0.01 0.07
8.4: 0.17 0.05 0.01 0.03
8.6: 0.42 0.13 0.04 0.06
8.8: 0.19 0.05 0.01 0.03
9.0: 0.03 0.01 0.00 0.00
9.2: 0.07 0.01 0.00 0.01
9.4: 0.10 0.01 0.00 0.01
9.6: 0.10 0.01 0.00 0.01
9.8: 0.12 0.01 0.00 0.01
10.0: 0.16 0.02 0.00 0.02
10.2: 0.16 0.02 0.00 0.02
10.4: 0.21 0.02 0.00 0.02
10.6: 0.19 0.02 0.00 0.02
10.8: 0.25 0.03 0.01 0.02
11.0: 0.29 0.03 0.01 0.02
11.2: 0.41 0.05 0.01 0.03
11.4: 0.27 0.03 0.00 0.02
11.6: 0.18 0.02 0.00 0.01
11.8: 0.36 0.04 0.01 0.02

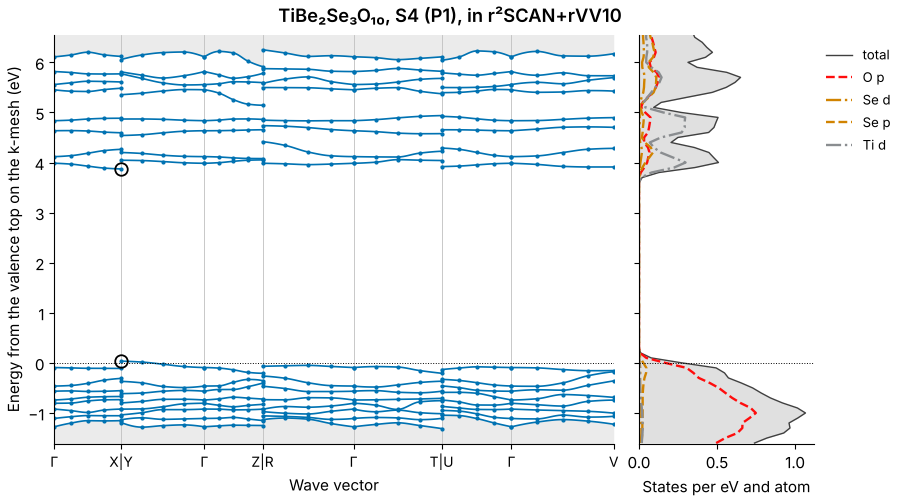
Bands and density of states of S4, in its cell of 16 atoms. The gap is 3.84 eV and indirect. The valence top lies at Y with most weight on O p, and the conduction bottom at X with most on Ti d. Dots are calculated levels and lines join them in order of energy; only 16 bands round the valence top were kept, and any others lie in the grey areas. Rings mark the band edges.

S424, an ordered state, has 16 atoms in the cell that was calculated.
Relaxed:
P1; a 4.867, b 6.606, c 6.928, α 103.6, β 102.7, γ 105.3
Ti 0.301 0.122 0.069
Be 0.627 0.573 0.449
Be 0.001 0.375 0.285
Se 0.803 0.331 0.861
Se 0.276 0.762 0.639
Se 0.750 0.856 0.179
O 0.708 0.127 0.222
O 0.339 0.376 0.272
O 0.527 0.627 0.660
O 0.953 0.521 0.494
O 0.909 0.495 0.112
O 0.927 0.116 0.897
O 0.712 0.815 0.402
O 0.438 0.213 0.842
O 0.127 0.952 0.233
O 0.220 0.804 0.875
Ti has 6 O at 1.85–2.09 Å; Be has 4 O at 1.63–1.75 Å; Se has 3 O at 1.67–1.82 Å.
By those neighbours, no two Ti share an anion; the Be polyhedra share corners with one another and form chains; no two Se share an anion. All the bonds between cations and anions together form a three-dimensional network.
Volume 12.45 Å³/atom. Energy +30.1 meV/atom above DFT's lowest, where the learned potential had +39.8 above its own lowest of these.
On the final k-mesh, 5×4×4, the largest force is 0.009 eV/Å.
The gap is 2.97 eV, and direct.
The valence top lies at U_2, and is 75% O p, 14% Se p and 7% Se s. Its inverse masses along x, y and z are 0.36, 0.24 and 0.49 per electron mass.
The conduction bottom lies at U_2, and is 80% Ti d, 9% O p and 6% Se p. Its inverse masses along x, y and z are 0.47, 0.19 and 0.09 per electron mass.
The relaxation and the bands in r²SCAN+rVV10 took 829 s on 16 CPU cores (AMD EPYC).
In our DFT code, on that code's own k-mesh, r²SCAN without rVV10 gives a gap of 3.02 eV and the hybrid with 30.0% exact exchange 5.60 eV. That share is 1/ε∞, with ε∞ = 3.34 from r²SCAN's linear response for S1, since this one's own ε∞ wasn't calculated. Adding the shift gives 5.54 eV.

S5, an ordered state, has 32 atoms in the cell that was calculated.
Its relaxation, from the learned potential's structure, with the volume in Å³/atom, the pressure in GPa, the largest force in eV/Å and the energy in meV/atom above the last step's:
13.436 +2.08 0.840 +2.75
13.169 +2.51 0.874 +2.95
13.305 +0.01 0.095 +0.21
13.383 -0.49 0.201 +0.68
13.319 +0.05 0.039 0.00
Relaxed:
P1; a 6.827, b 7.270, c 9.610, α 106.0, β 102.6, γ 103.0
Ti 0.135 0.721 0.353
Ti 0.635 0.637 0.848
Be 0.055 0.959 0.142
Be 0.644 0.408 0.073
Be 0.991 0.992 0.652
Be 0.783 0.417 0.544
Se 0.637 0.030 0.142
Se 0.696 0.680 0.364
Se 0.192 0.338 0.101
Se 0.580 0.077 0.645
Se 0.189 0.324 0.549
Se 0.074 0.737 0.837
O 0.819 0.579 0.234
O 0.435 0.462 0.107
O 0.539 0.817 0.978
O 0.635 0.493 0.430
O 0.171 0.833 0.224
O 0.690 0.199 0.055
O 0.956 0.829 0.482
O 0.014 0.452 0.518
O 0.241 0.141 0.143
O 0.878 0.016 0.219
O 0.826 0.583 0.713
O 0.394 0.527 0.678
O 0.382 0.866 0.517
O 0.660 0.457 0.925
O 0.145 0.922 0.772
O 0.658 0.190 0.524
O 0.935 0.831 0.959
O 0.192 0.478 0.280
O 0.112 0.219 0.673
O 0.764 0.961 0.683
Ti has 5 O at 1.69–2.08 Å, not counting any longer bonds; Be has 4 O at 1.58–1.68 Å; Se has 3 O at 1.66–1.78 Å.
By those neighbours, no two Ti share an anion; no two Be share an anion; no two Se share an anion. All the bonds between cations and anions together form a three-dimensional network.

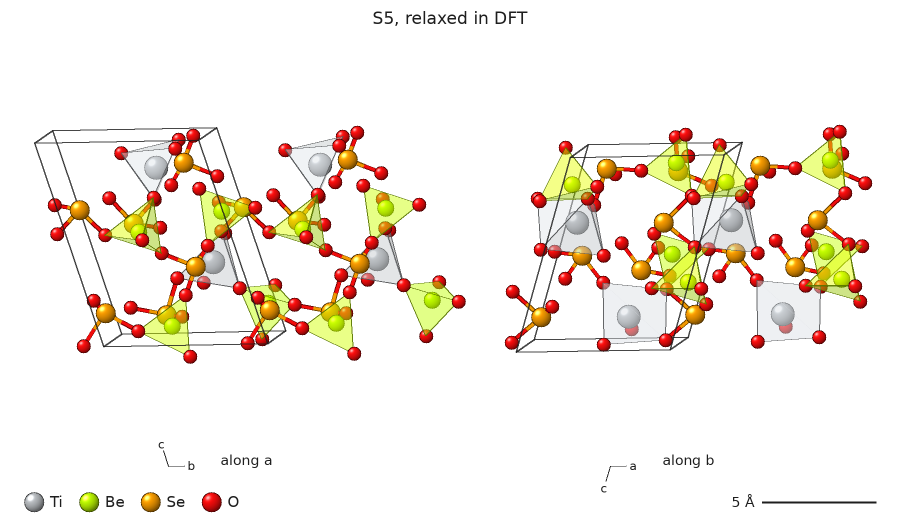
S5, relaxed in DFT, seen along a (left) and along b (right), with its conventional cell outlined. Polyhedra are drawn round Ti and Be.

Volume 13.32 Å³/atom. Energy +7.5 meV/atom above DFT's lowest, where the learned potential had +10.1 above its own lowest of these.
On the final k-mesh, 4×4×3, the largest force is 0.038 eV/Å.
The gap is 3.92 eV, and the smallest direct one 4.00 eV.
The valence top lies at Z, and is 78% O p, 12% Se p and 6% Se s. Its inverse masses along x, y and z are 0.12, 0.21 and 0.40 per electron mass.
The conduction bottom lies at X, and is 81% Ti d, 10% O p and 5% Se p. Its inverse masses along x, y and z are 0.35, 0.04 and 0.10 per electron mass.
The relaxation and the bands in r²SCAN+rVV10 took 2273 s on 16 CPU cores (Intel(R) Xeon(R) Processor).
In our DFT code, on that code's own k-mesh, r²SCAN without rVV10 gives a gap of 3.99 eV and the hybrid with 30.0% exact exchange 6.63 eV. That share is 1/ε∞, with ε∞ = 3.34 from r²SCAN's linear response for S1, since this one's own ε∞ wasn't calculated. Adding the shift gives 6.56 eV.
The bands nearest the valence top, in eV from it:
Γ: -0.70 -0.60 -0.59 -0.46 -0.40 -0.36 -0.17 -0.12 4.01 4.06 4.20 4.41 4.51 4.67 4.80 4.89
X: -0.68 -0.59 -0.47 -0.44 -0.38 -0.20 -0.18 -0.09 3.92 4.03 4.25 4.51 4.55 4.61 4.79 5.07
Y: -0.70 -0.64 -0.58 -0.46 -0.35 -0.31 -0.20 -0.09 4.02 4.12 4.12 4.39 4.54 4.66 4.76 4.83
Z: -0.70 -0.64 -0.58 -0.46 -0.38 -0.32 -0.23 0.00 4.01 4.13 4.19 4.41 4.56 4.64 4.83 4.87
R_2: -0.65 -0.59 -0.50 -0.41 -0.38 -0.22 -0.18 -0.15 3.93 4.06 4.21 4.56 4.61 4.65 4.82 4.99
T_2: -0.73 -0.65 -0.55 -0.46 -0.43 -0.35 -0.22 -0.09 4.01 4.12 4.16 4.50 4.58 4.72 4.78 4.89
U_2: -0.66 -0.58 -0.49 -0.45 -0.36 -0.19 -0.17 -0.10 3.94 4.06 4.17 4.57 4.59 4.70 4.79 5.02
V_2: -0.68 -0.58 -0.52 -0.47 -0.39 -0.28 -0.14 -0.12 3.94 4.02 4.19 4.57 4.59 4.67 4.71 5.08
0.5 of the way from Γ to X: -0.62 -0.61 -0.51 -0.45 -0.39 -0.30 -0.19 -0.10 3.98 4.05 4.21 4.48 4.54 4.62 4.78 4.98
0.5 of the way from Y to Γ: -0.70 -0.62 -0.58 -0.46 -0.36 -0.33 -0.20 -0.10 4.01 4.08 4.18 4.40 4.52 4.65 4.80 4.85
0.5 of the way from Γ to Z: -0.68 -0.61 -0.57 -0.44 -0.42 -0.36 -0.20 -0.06 4.01 4.11 4.17 4.43 4.54 4.65 4.83 4.86
0.5 of the way from R_2 to Γ: -0.66 -0.60 -0.52 -0.43 -0.37 -0.27 -0.20 -0.12 3.98 4.07 4.20 4.49 4.58 4.61 4.81 4.96
0.5 of the way from Γ to T_2: -0.68 -0.64 -0.54 -0.45 -0.43 -0.37 -0.18 -0.11 4.01 4.09 4.18 4.47 4.54 4.67 4.81 4.88
0.5 of the way from U_2 to Γ: -0.65 -0.59 -0.54 -0.43 -0.39 -0.28 -0.15 -0.14 3.99 4.08 4.18 4.50 4.59 4.62 4.79 4.96
0.5 of the way from Γ to V_2: -0.65 -0.59 -0.53 -0.47 -0.38 -0.30 -0.20 -0.13 3.99 4.04 4.19 4.51 4.55 4.65 4.74 4.97
The density of states per eV and atom, smeared by 0.1 eV, against the energy in eV from the valence top. An orbital's share counts only what lies in the atoms' spheres. Energies with no states are left out. Columns: total, O p, Ti d, Se p.
-7.2: 0.01 0.00 0.00 0.00
-7.0: 0.14 0.07 0.00 0.03
-6.8: 0.16 0.08 0.00 0.03
-6.6: 0.06 0.03 0.00 0.01
-6.4: 0.29 0.14 0.00 0.05
-6.2: 0.46 0.23 0.01 0.09
-6.0: 0.40 0.20 0.01 0.08
-5.8: 0.66 0.33 0.01 0.13
-5.6: 0.79 0.40 0.02 0.16
-5.4: 0.62 0.31 0.01 0.13
-5.2: 0.45 0.21 0.01 0.10
-5.0: 0.47 0.21 0.01 0.10
-4.8: 0.37 0.16 0.00 0.08
-4.6: 0.34 0.14 0.00 0.08
-4.4: 0.37 0.16 0.00 0.08
-4.2: 0.07 0.03 0.00 0.01
-4.0: 0.23 0.13 0.01 0.01
-3.8: 0.34 0.20 0.01 0.02
-3.6: 0.29 0.17 0.01 0.01
-3.4: 0.50 0.30 0.03 0.02
-3.2: 0.53 0.32 0.03 0.02
-3.0: 0.37 0.22 0.02 0.01
-2.8: 0.41 0.25 0.02 0.01
-2.6: 0.57 0.35 0.03 0.01
-2.4: 0.66 0.41 0.03 0.01
-2.2: 0.74 0.47 0.03 0.02
-2.0: 0.74 0.48 0.02 0.01
-1.8: 0.74 0.49 0.02 0.01
-1.6: 0.85 0.57 0.02 0.02
-1.4: 0.87 0.60 0.02 0.02
-1.2: 0.99 0.69 0.02 0.02
-1.0: 0.99 0.71 0.02 0.02
-0.8: 0.89 0.64 0.01 0.02
-0.6: 0.79 0.55 0.01 0.03
-0.4: 0.80 0.55 0.01 0.04
-0.2: 0.60 0.39 0.01 0.04
0.0: 0.21 0.14 0.00 0.02
0.2: 0.01 0.00 0.00 0.00
3.8: 0.06 0.01 0.04 0.00
4.0: 0.47 0.05 0.28 0.03
4.2: 0.39 0.05 0.18 0.05
4.4: 0.26 0.03 0.13 0.03
4.6: 0.64 0.08 0.34 0.06
4.8: 0.45 0.06 0.23 0.05
5.0: 0.22 0.03 0.10 0.03
5.2: 0.09 0.02 0.02 0.02
5.4: 0.42 0.08 0.06 0.08
5.6: 0.52 0.11 0.08 0.10
5.8: 0.52 0.11 0.09 0.10
6.0: 0.52 0.11 0.10 0.09
6.2: 0.40 0.09 0.07 0.08
6.4: 0.37 0.08 0.06 0.07
6.6: 0.29 0.07 0.04 0.06
6.8: 0.38 0.09 0.05 0.08
7.0: 0.45 0.11 0.07 0.08
7.2: 0.47 0.11 0.06 0.10
7.4: 0.34 0.09 0.03 0.07
7.6: 0.22 0.06 0.02 0.04
7.8: 0.17 0.05 0.01 0.03
8.0: 0.34 0.10 0.02 0.06
8.2: 0.28 0.08 0.02 0.05
8.4: 0.24 0.07 0.02 0.04
8.6: 0.22 0.07 0.02 0.03
8.8: 0.02 0.01 0.00 0.00
9.0: 0.03 0.00 0.00 0.00
9.2: 0.04 0.01 0.00 0.00
9.4: 0.05 0.01 0.00 0.01
9.6: 0.06 0.01 0.00 0.01
9.8: 0.12 0.01 0.00 0.02
10.0: 0.09 0.01 0.00 0.01
10.2: 0.12 0.01 0.00 0.01
10.4: 0.18 0.02 0.00 0.02
10.6: 0.24 0.03 0.00 0.02
10.8: 0.29 0.03 0.00 0.03
11.0: 0.27 0.03 0.00 0.02
11.2: 0.29 0.03 0.00 0.02

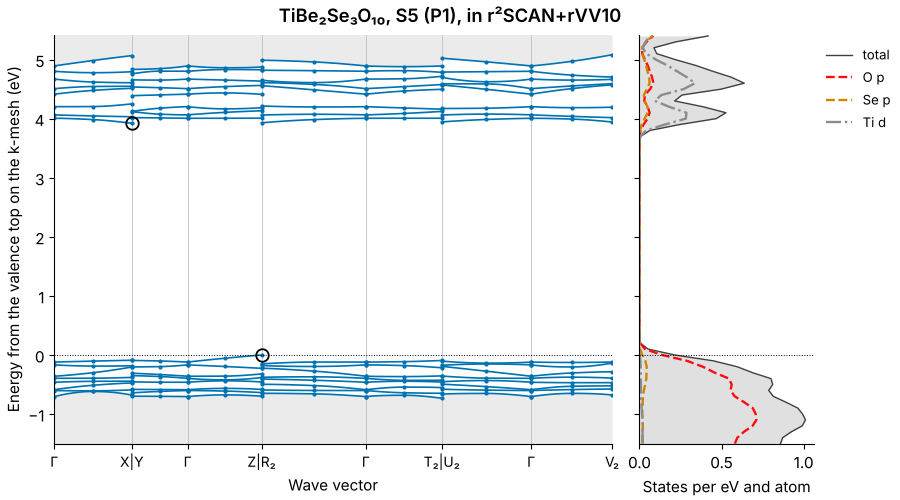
Bands and density of states of S5, in its cell of 32 atoms. The gap is 3.92 eV and indirect. The valence top lies at Z with most weight on O p, and the conduction bottom at X with most on Ti d. Dots are calculated levels and lines join them in order of energy; only 16 bands round the valence top were kept, and any others lie in the grey areas. Rings mark the band edges.

S6, an ordered state, has 16 atoms in the cell that was calculated.
Its relaxation, from the learned potential's structure, with the volume in Å³/atom, the pressure in GPa, the largest force in eV/Å and the energy in meV/atom above the last step's:
13.356 +2.14 0.849 +2.72
13.090 +2.50 0.831 +2.86
13.306 0.00 0.054 +0.05
13.274 -0.04 0.055 +0.11
13.273 +0.05 0.011 0.00
Relaxed:
P1; a 4.868, b 6.947, c 7.341, α 65.1, β 71.2, γ 77.7
Ti 0.617 0.814 0.933
Be 0.792 0.319 0.306
Be 0.199 0.692 0.686
Se 0.417 0.395 0.043
Se 0.739 0.848 0.354
Se 0.292 0.262 0.649
O 0.358 0.061 0.876
O 0.126 0.447 0.753
O 0.361 0.659 0.868
O 0.626 0.503 0.127
O 0.633 0.342 0.527
O 0.383 0.807 0.453
O 0.899 0.839 0.718
O 0.713 0.114 0.289
O 0.121 0.372 0.242
O 0.785 0.858 0.108
Ti has 5 O at 1.70–2.08 Å, not counting any longer bonds; Be has 4 O at 1.59–1.69 Å; Se has 3 O at 1.67–1.77 Å.
By those neighbours, no two Ti share an anion; no two Be share an anion; no two Se share an anion. All the bonds between cations and anions together form a three-dimensional network.

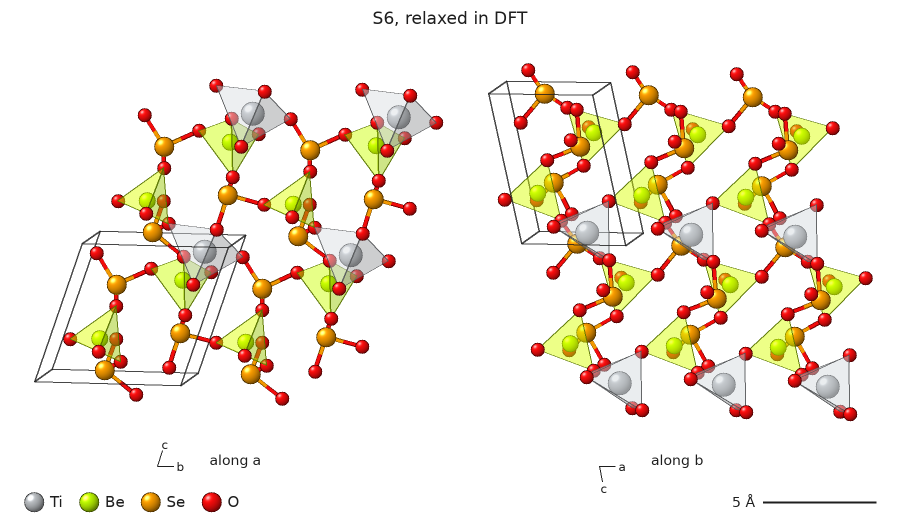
S6, relaxed in DFT, seen along a (left) and along b (right), with its conventional cell outlined. Polyhedra are drawn round Ti and Be.

Volume 13.27 Å³/atom. Energy +7.7 meV/atom above DFT's lowest, where the learned potential had +11.1 above its own lowest of these.
On the final k-mesh, 5×4×4, the largest force is 0.012 eV/Å.
The gap is 3.95 eV, and the smallest direct one 4.04 eV.
The valence top lies at Y, and is 78% O p, 12% Se p and 6% Se s. Its inverse masses along x, y and z are 0.55, 0.42 and 0.15 per electron mass.
The conduction bottom lies at X, and is 79% Ti d, 10% O p and 6% Se p. Its inverse masses along x, y and z are 0.09, 0.52 and 0.16 per electron mass.
The relaxation and the bands in r²SCAN+rVV10 took 1445 s on 16 CPU cores (AMD EPYC).
In our DFT code, on that code's own k-mesh, r²SCAN without rVV10 gives a gap of 3.99 eV and the hybrid with 30.0% exact exchange 6.64 eV. That share is 1/ε∞, with ε∞ = 3.34 from r²SCAN's linear response for S1, since this one's own ε∞ wasn't calculated. Adding the shift gives 6.61 eV.
The bands nearest the valence top, in eV from it:
Γ: -1.18 -0.96 -0.91 -0.82 -0.63 -0.54 -0.28 -0.24 4.16 4.50 4.75 4.84 5.65 5.83 5.90 6.20
X: -1.16 -1.09 -0.99 -0.77 -0.67 -0.43 -0.39 -0.16 3.98 4.52 4.67 5.07 5.46 5.64 5.92 6.15
Y: -1.16 -1.09 -0.94 -0.72 -0.53 -0.44 -0.28 0.03 4.17 4.47 4.68 4.76 5.32 5.67 5.87 6.15
Z: -1.29 -1.09 -0.97 -0.71 -0.51 -0.43 -0.34 -0.24 4.17 4.30 4.74 5.05 5.56 5.83 5.92 6.15
R: -1.16 -1.11 -0.96 -0.79 -0.77 -0.31 -0.22 -0.01 4.02 4.55 4.76 4.90 5.46 5.60 5.78 5.90
T: -1.19 -1.01 -0.86 -0.69 -0.63 -0.45 -0.19 -0.11 4.18 4.33 4.60 4.94 5.52 5.66 5.88 6.10
U: -1.27 -1.17 -0.83 -0.77 -0.59 -0.44 -0.35 -0.23 4.06 4.56 4.67 4.96 5.50 5.63 5.84 6.20
V: -1.15 -0.98 -0.94 -0.70 -0.59 -0.35 -0.25 -0.12 4.00 4.44 4.67 4.99 5.32 5.76 5.87 6.20
0.25 of the way from Γ to X: -1.16 -0.97 -0.91 -0.83 -0.64 -0.52 -0.32 -0.21 4.14 4.50 4.71 4.91 5.61 5.84 5.89 6.18
0.5 of the way from Γ to X: -1.16 -1.00 -0.93 -0.83 -0.64 -0.47 -0.38 -0.19 4.08 4.51 4.68 5.00 5.53 5.78 5.92 6.13
0.75 of the way from Γ to X: -1.15 -1.06 -0.97 -0.80 -0.65 -0.44 -0.40 -0.17 4.01 4.52 4.67 5.05 5.47 5.69 5.93 6.14
0.25 of the way from Y to Γ: -1.20 -1.09 -0.94 -0.75 -0.56 -0.46 -0.26 -0.01 4.17 4.47 4.67 4.77 5.38 5.58 5.98 6.20
0.5 of the way from Y to Γ: -1.18 -1.07 -0.93 -0.80 -0.60 -0.48 -0.24 -0.12 4.17 4.48 4.69 4.80 5.50 5.60 6.04 6.13
0.75 of the way from Y to Γ: -1.19 -0.99 -0.92 -0.81 -0.63 -0.52 -0.26 -0.21 4.17 4.49 4.73 4.83 5.58 5.77 5.94 6.18
0.25 of the way from Γ to Z: -1.19 -0.99 -0.91 -0.79 -0.62 -0.53 -0.33 -0.19 4.16 4.46 4.75 4.88 5.64 5.82 5.91 6.19
0.5 of the way from Γ to Z: -1.25 -1.00 -0.94 -0.76 -0.59 -0.50 -0.37 -0.17 4.17 4.39 4.74 4.96 5.61 5.82 5.93 6.16
0.75 of the way from Γ to Z: -1.29 -1.05 -0.96 -0.72 -0.54 -0.46 -0.37 -0.19 4.17 4.33 4.74 5.02 5.57 5.82 5.93 6.14
0.25 of the way from R to Γ: -1.20 -1.03 -0.99 -0.80 -0.77 -0.36 -0.22 -0.03 4.05 4.53 4.76 4.90 5.49 5.61 5.84 5.91
0.5 of the way from R to Γ: -1.22 -1.05 -0.95 -0.83 -0.73 -0.45 -0.24 -0.08 4.11 4.50 4.77 4.88 5.55 5.64 5.90 6.02
0.75 of the way from R to Γ: -1.19 -1.02 -0.92 -0.81 -0.68 -0.52 -0.26 -0.18 4.15 4.49 4.77 4.85 5.62 5.73 5.93 6.16
0.25 of the way from Γ to T: -1.14 -1.03 -0.92 -0.81 -0.64 -0.55 -0.30 -0.16 4.16 4.46 4.71 4.89 5.63 5.75 5.96 6.17
0.5 of the way from Γ to T: -1.19 -1.06 -0.84 -0.83 -0.62 -0.56 -0.30 -0.08 4.16 4.39 4.67 4.93 5.60 5.65 5.99 6.12
0.75 of the way from Γ to T: -1.21 -1.06 -0.84 -0.71 -0.63 -0.49 -0.25 -0.08 4.17 4.33 4.62 4.94 5.54 5.65 5.91 6.10
0.25 of the way from U to Γ: -1.25 -1.14 -0.85 -0.76 -0.60 -0.46 -0.35 -0.21 4.08 4.52 4.70 4.98 5.48 5.64 5.87 6.17
0.5 of the way from U to Γ: -1.25 -1.05 -0.88 -0.78 -0.62 -0.49 -0.33 -0.22 4.12 4.48 4.75 4.95 5.52 5.71 5.90 6.16
0.75 of the way from U to Γ: -1.21 -0.99 -0.90 -0.80 -0.64 -0.51 -0.28 -0.24 4.15 4.48 4.77 4.86 5.61 5.79 5.89 6.19
0.25 of the way from Γ to V: -1.21 -0.98 -0.92 -0.81 -0.67 -0.49 -0.28 -0.19 4.14 4.50 4.71 4.88 5.58 5.74 5.93 6.16
0.5 of the way from Γ to V: -1.21 -1.04 -0.92 -0.80 -0.67 -0.44 -0.25 -0.13 4.08 4.51 4.66 4.95 5.49 5.60 5.92 6.13
0.75 of the way from Γ to V: -1.15 -1.07 -0.91 -0.74 -0.62 -0.38 -0.25 -0.12 4.02 4.47 4.66 4.98 5.34 5.69 5.88 6.15
The density of states per eV and atom, smeared by 0.1 eV, against the energy in eV from the valence top. An orbital's share counts only what lies in the atoms' spheres. Energies with no states are left out. Columns: total, O p, Ti d, Se p.
-6.8: 0.09 0.04 0.00 0.02
-6.6: 0.36 0.18 0.00 0.06
-6.4: 0.26 0.13 0.00 0.05
-6.2: 0.43 0.21 0.01 0.08
-6.0: 0.49 0.24 0.01 0.10
-5.8: 0.59 0.29 0.01 0.12
-5.6: 0.46 0.23 0.01 0.10
-5.4: 0.80 0.39 0.01 0.17
-5.2: 0.75 0.37 0.01 0.16
-5.0: 0.37 0.16 0.00 0.08
-4.8: 0.55 0.23 0.01 0.12
-4.6: 0.40 0.17 0.00 0.09
-4.4: 0.07 0.03 0.00 0.02
-3.8: 0.18 0.10 0.01 0.01
-3.6: 0.52 0.31 0.02 0.03
-3.4: 0.54 0.32 0.03 0.02
-3.2: 0.47 0.29 0.02 0.01
-3.0: 0.49 0.30 0.03 0.01
-2.8: 0.52 0.32 0.02 0.01
-2.6: 0.61 0.38 0.03 0.01
-2.4: 0.71 0.45 0.03 0.01
-2.2: 0.75 0.48 0.03 0.02
-2.0: 0.77 0.49 0.03 0.02
-1.8: 0.78 0.52 0.02 0.02
-1.6: 0.73 0.50 0.02 0.01
-1.4: 0.90 0.62 0.02 0.01
-1.2: 0.91 0.64 0.02 0.02
-1.0: 0.84 0.60 0.01 0.02
-0.8: 0.82 0.58 0.01 0.02
-0.6: 0.77 0.55 0.01 0.02
-0.4: 0.86 0.59 0.01 0.04
-0.2: 0.71 0.45 0.01 0.06
0.0: 0.23 0.14 0.00 0.02
0.2: 0.01 0.01 0.00 0.00
3.8: 0.02 0.00 0.01 0.00
4.0: 0.32 0.03 0.21 0.01
4.2: 0.33 0.03 0.21 0.02
4.4: 0.38 0.05 0.16 0.06
4.6: 0.54 0.07 0.29 0.05
4.8: 0.46 0.06 0.24 0.04
5.0: 0.40 0.06 0.17 0.06
5.2: 0.10 0.02 0.03 0.02
5.4: 0.36 0.07 0.07 0.07
5.6: 0.59 0.11 0.12 0.11
5.8: 0.55 0.11 0.09 0.11
6.0: 0.50 0.11 0.06 0.11
6.2: 0.44 0.10 0.04 0.10
6.4: 0.43 0.10 0.05 0.09
6.6: 0.48 0.12 0.05 0.10
6.8: 0.36 0.09 0.04 0.08
7.0: 0.30 0.07 0.06 0.05
7.2: 0.26 0.06 0.06 0.04
7.4: 0.27 0.07 0.03 0.05
7.6: 0.37 0.10 0.02 0.07
7.8: 0.14 0.04 0.01 0.02
8.0: 0.25 0.07 0.01 0.04
8.2: 0.27 0.08 0.02 0.05
8.4: 0.35 0.10 0.04 0.05
8.6: 0.22 0.07 0.02 0.03
8.8: 0.07 0.02 0.01 0.01
9.0: 0.07 0.01 0.00 0.01
9.2: 0.03 0.00 0.00 0.00
9.4: 0.06 0.01 0.00 0.01
9.6: 0.12 0.01 0.00 0.01
9.8: 0.09 0.01 0.00 0.01
10.0: 0.12 0.01 0.00 0.01
10.2: 0.16 0.02 0.01 0.02
10.4: 0.15 0.02 0.01 0.01
10.6: 0.20 0.02 0.01 0.02
10.8: 0.25 0.03 0.01 0.02
11.0: 0.29 0.03 0.01 0.03
11.2: 0.38 0.04 0.01 0.03
11.4: 0.41 0.05 0.01 0.03
11.6: 0.35 0.04 0.00 0.02
11.8: 0.37 0.04 0.01 0.02

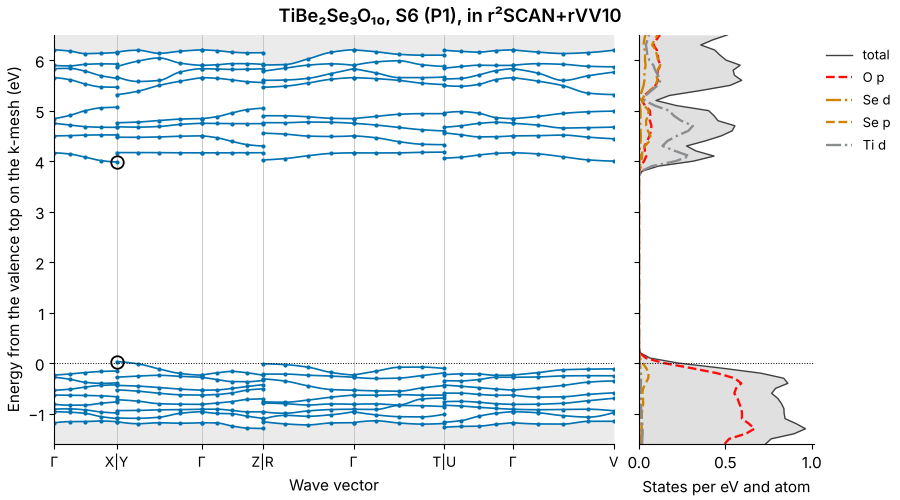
Bands and density of states of S6, in its cell of 16 atoms. The gap is 3.95 eV and indirect. The valence top lies at Y with most weight on O p, and the conduction bottom at X with most on Ti d. Dots are calculated levels and lines join them in order of energy; only 16 bands round the valence top were kept, and any others lie in the grey areas. Rings mark the band edges.

S7, an ordered state, has 32 atoms in the cell that was calculated.
Relaxed:
P1; a 6.716, b 8.513, c 8.582, α 103.3, β 109.1, γ 107.4
Ti 0.967 0.536 0.037
Ti 0.450 0.043 0.551
Be 0.471 0.855 0.138
Be 0.968 0.697 0.400
Be 0.966 0.349 0.638
Be 0.553 0.019 0.911
Se 0.085 0.743 0.760
Se 0.462 0.438 0.705
Se 0.450 0.638 0.360
Se 0.604 0.236 0.269
Se 0.985 0.942 0.198
Se 0.976 0.140 0.855
O 0.056 0.333 0.017
O 0.713 0.644 0.397
O 0.666 0.174 0.098
O 0.370 0.840 0.924
O 0.335 0.673 0.160
O 0.642 0.426 0.891
O 0.962 0.563 0.238
O 0.214 0.340 0.716
O 0.991 0.539 0.780
O 0.988 0.775 0.044
O 0.524 0.840 0.505
O 0.777 0.992 0.887
O 0.135 0.688 0.581
O 0.868 0.310 0.434
O 0.805 0.183 0.678
O 0.110 0.902 0.393
O 0.416 0.052 0.740
O 0.718 0.852 0.176
O 0.468 0.026 0.276
O 0.447 0.269 0.537
Ti has 5 O at 1.70–2.14 Å, not counting any longer bonds; Be has 4 O at 1.56–1.74 Å; Se has 3 O at 1.65–1.78 Å.
By those neighbours, no two Ti share an anion; the Be polyhedra share corners with one another and form isolated groups; no two Se share an anion. All the bonds between cations and anions together form a three-dimensional network.
Volume 12.88 Å³/atom. Energy +10.1 meV/atom above DFT's lowest, where the learned potential had +11.3 above its own lowest of these.
On the final k-mesh, 4×3×3, the largest force is 0.030 eV/Å.
The gap is 3.49 eV, and direct to within 0.005 eV.
The valence top lies at Γ, and is 81% O p, 10% Se p and 5% Se s. Its inverse masses along x, y and z are 0.13, 0.12 and 0.08 per electron mass.
The conduction bottom lies at X, and is 81% Ti d, 9% O p and 6% Se p. Its inverse masses along x, y and z are -0.01, 0.08 and 0.17 per electron mass.
The relaxation and the bands in r²SCAN+rVV10 took 2405 s on 16 CPU cores (Intel(R) Xeon(R) Processor).
In our DFT code, on that code's own k-mesh, r²SCAN without rVV10 gives a gap of 3.50 eV and the hybrid with 30.0% exact exchange 6.24 eV. That share is 1/ε∞, with ε∞ = 3.34 from r²SCAN's linear response for S1, since this one's own ε∞ wasn't calculated. Adding the shift gives 6.23 eV.

S8, an ordered state, has 48 atoms in the cell that was calculated.
Its relaxation, from the learned potential's structure, with the volume in Å³/atom, the pressure in GPa, the largest force in eV/Å and the energy in meV/atom above the last step's:
13.031 +2.28 0.850 +2.62
13.292 +1.60 0.832 +3.15
13.007 +0.10 0.166 +0.24
13.008 -0.11 0.111 +0.10
13.031 +0.03 0.048 +0.04
13.032 +0.07 0.063 +0.02
13.026 +0.02 0.043 +0.02
13.014 +0.01 0.035 0.00
Relaxed:
P1; a 4.665, b 6.699, c 20.421, α 83.1, β 89.3, γ 80.4
Ti 0.959 0.756 0.159
Ti 0.965 0.110 0.488
Ti 0.856 0.508 0.815
Be 0.621 0.761 0.285
Be 0.550 0.468 0.085
Be 0.656 0.126 0.619
Be 0.553 0.823 0.417
Be 0.608 0.418 0.952
Be 0.328 0.196 0.791
Se 0.042 0.623 0.998
Se 0.552 0.404 0.222
Se 0.397 0.041 0.076
Se 0.042 0.985 0.329
Se 0.542 0.766 0.555
Se 0.400 0.396 0.408
Se 0.037 0.351 0.661
Se 0.834 0.086 0.877
Se 0.283 0.793 0.738
O 0.219 0.616 0.072
O 0.504 0.238 0.107
O 0.722 0.875 0.079
O 0.274 0.816 0.294
O 0.220 0.949 0.144
O 0.760 0.483 0.020
O 0.676 0.515 0.283
O 0.204 0.522 0.210
O 0.757 0.863 0.220
O 0.698 0.528 0.151
O 0.224 0.974 0.403
O 0.508 0.594 0.439
O 0.728 0.233 0.410
O 0.367 0.292 0.631
O 0.235 0.299 0.477
O 0.772 0.832 0.352
O 0.624 0.890 0.618
O 0.189 0.868 0.541
O 0.786 0.217 0.551
O 0.684 0.892 0.484
O 0.135 0.375 0.743
O 0.417 0.978 0.769
O 0.600 0.617 0.746
O 0.264 0.438 0.966
O 0.102 0.710 0.809
O 0.901 0.132 0.677
O 0.714 0.173 0.947
O 0.120 0.218 0.859
O 0.704 0.559 0.890
O 0.628 0.253 0.817
Ti has 5 or 6 O at 1.69–2.21 Å (uncounted ones from 2.31); Be has 4 O at 1.56–1.70 Å; Se has 3 O at 1.66–1.78 Å.
By those neighbours, no two Ti share an anion; the Be polyhedra share corners with one another and form isolated groups; no two Se share an anion. All the bonds between cations and anions together form a three-dimensional network.

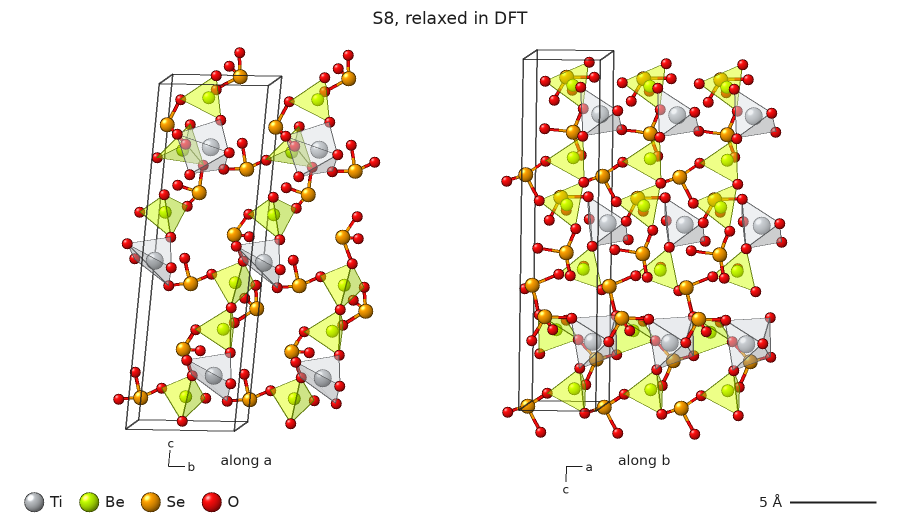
S8, relaxed in DFT, seen along a (left) and along b (right), with its conventional cell outlined. Polyhedra are drawn round Ti and Be.

Volume 13.01 Å³/atom. Energy +9.6 meV/atom above DFT's lowest, where the learned potential had +11.5 above its own lowest of these.
On the final k-mesh, 5×4×1, the largest force is 0.038 eV/Å.
The gap is 3.42 eV, and direct to within 0.005 eV.
The valence top lies at k = (0.000, 0.000, 0.000) in the calculated cell's axes, and is 78% O p, 11% Se p and 6% Se s. Its inverse masses along x, y and z are 0.37, 0.13 and -0.03 per electron mass.
The conduction bottom lies at k = (0.400, 0.000, 0.000) in the calculated cell's axes, and is 77% Ti d, 10% O p and 8% Se p. Its inverse masses along x, y and z are 0.02, 0.06 and 0.00 per electron mass.
The relaxation and the bands in r²SCAN+rVV10 took 6613 s on 16 CPU cores (AMD EPYC).
In our DFT code, on that code's own k-mesh, r²SCAN without rVV10 gives a gap of 3.42 eV and the hybrid with 30.0% exact exchange 6.01 eV. That share is 1/ε∞, with ε∞ = 3.34 from r²SCAN's linear response for S1, since this one's own ε∞ wasn't calculated. Adding the shift gives 6.01 eV.
The density of states per eV and atom, smeared by 0.1 eV, against the energy in eV from the valence top. An orbital's share counts only what lies in the atoms' spheres. Energies with no states are left out. Columns: total, O p, Ti d, Se p.
-7.2: 0.01 0.01 0.00 0.00
-7.0: 0.16 0.08 0.00 0.03
-6.8: 0.29 0.14 0.00 0.05
-6.6: 0.42 0.21 0.00 0.08
-6.4: 0.43 0.21 0.00 0.08
-6.2: 0.56 0.27 0.01 0.11
-6.0: 0.50 0.25 0.01 0.10
-5.8: 0.57 0.28 0.01 0.12
-5.6: 0.56 0.27 0.01 0.12
-5.4: 0.55 0.26 0.01 0.12
-5.2: 0.40 0.19 0.01 0.08
-5.0: 0.27 0.12 0.00 0.06
-4.8: 0.30 0.13 0.01 0.06
-4.6: 0.31 0.14 0.01 0.06
-4.4: 0.36 0.18 0.01 0.05
-4.2: 0.31 0.17 0.01 0.03
-4.0: 0.34 0.20 0.01 0.02
-3.8: 0.31 0.18 0.01 0.01
-3.6: 0.34 0.20 0.02 0.01
-3.4: 0.46 0.27 0.02 0.02
-3.2: 0.44 0.27 0.02 0.01
-3.0: 0.44 0.27 0.02 0.01
-2.8: 0.53 0.33 0.02 0.01
-2.6: 0.69 0.43 0.02 0.02
-2.4: 0.73 0.46 0.02 0.02
-2.2: 0.74 0.48 0.02 0.02
-2.0: 0.74 0.49 0.02 0.02
-1.8: 0.80 0.54 0.02 0.02
-1.6: 0.86 0.59 0.02 0.02
-1.4: 0.87 0.60 0.02 0.02
-1.2: 0.92 0.64 0.02 0.02
-1.0: 0.88 0.61 0.02 0.03
-0.8: 0.78 0.54 0.01 0.03
-0.6: 0.76 0.53 0.01 0.03
-0.4: 0.59 0.41 0.01 0.03
-0.2: 0.40 0.27 0.01 0.02
0.0: 0.13 0.09 0.00 0.01
3.2: 0.01 0.00 0.01 0.00
3.4: 0.17 0.02 0.11 0.01
3.6: 0.28 0.03 0.16 0.02
3.8: 0.26 0.03 0.15 0.02
4.0: 0.39 0.04 0.25 0.02
4.2: 0.32 0.04 0.16 0.03
4.4: 0.39 0.05 0.20 0.03
4.6: 0.28 0.04 0.13 0.03
4.8: 0.33 0.06 0.10 0.05
5.0: 0.25 0.05 0.05 0.05
5.2: 0.36 0.06 0.08 0.07
5.4: 0.35 0.07 0.05 0.08
5.6: 0.43 0.09 0.06 0.10
5.8: 0.49 0.10 0.08 0.11
6.0: 0.42 0.09 0.07 0.09
6.2: 0.43 0.09 0.07 0.09
6.4: 0.40 0.09 0.07 0.08
6.6: 0.40 0.09 0.08 0.07
6.8: 0.34 0.08 0.06 0.06
7.0: 0.38 0.10 0.05 0.07
7.2: 0.39 0.10 0.05 0.07
7.4: 0.33 0.09 0.03 0.06
7.6: 0.30 0.08 0.03 0.06
7.8: 0.27 0.08 0.03 0.05
8.0: 0.31 0.09 0.04 0.05
8.2: 0.18 0.05 0.02 0.03
8.4: 0.20 0.06 0.02 0.04
8.6: 0.13 0.04 0.02 0.02
8.8: 0.05 0.01 0.00 0.01
9.0: 0.05 0.01 0.00 0.01
9.2: 0.07 0.01 0.00 0.01
9.4: 0.08 0.01 0.00 0.01
9.6: 0.12 0.01 0.00 0.02
9.8: 0.06 0.01 0.00 0.01
10.0: 0.13 0.01 0.00 0.01
10.2: 0.21 0.02 0.00 0.02
10.4: 0.21 0.02 0.00 0.02
10.6: 0.20 0.02 0.00 0.02
10.8: 0.24 0.03 0.00 0.02
11.0: 0.21 0.02 0.00 0.02
11.2: 0.20 0.02 0.00 0.02

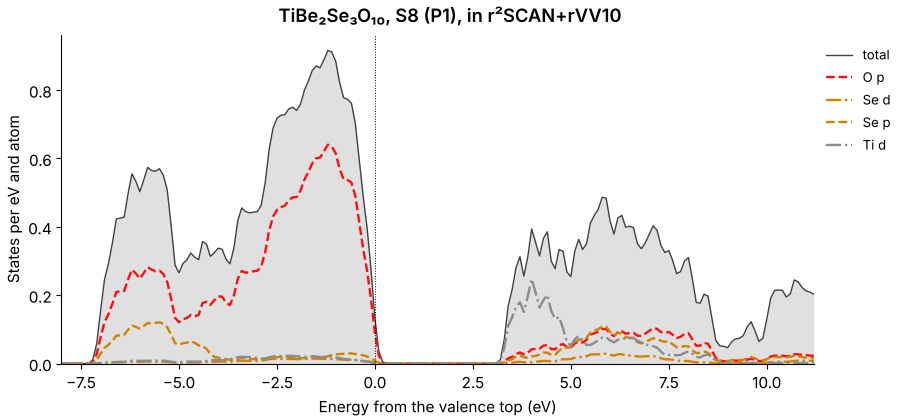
Density of states of S8, smeared by 0.1 eV. The gap on the k-mesh is 3.42 eV. The valence top has most weight on O p, and the conduction bottom on Ti d. No bands along a path were calculated for this cell of 48 atoms.

S9, an ordered state, has 32 atoms in the cell that was calculated.
Its relaxation, from the learned potential's structure, with the volume in Å³/atom, the pressure in GPa, the largest force in eV/Å and the energy in meV/atom above the last step's:
13.199 +2.16 0.827 +2.87
12.936 +2.61 0.827 +3.16
13.131 -0.02 0.085 +0.29
13.134 -0.49 0.220 +0.81
13.097 +0.07 0.063 +0.10
13.098 -0.02 0.066 +0.10
13.093 0.00 0.024 0.00
Relaxed:
P1; a 6.656, b 7.462, c 9.506, α 107.6, β 101.2, γ 103.6
Ti 0.144 0.737 0.357
Ti 0.192 0.760 0.835
Be 0.049 0.971 0.152
Be 0.659 0.396 0.067
Be 0.013 0.003 0.658
Be 0.763 0.394 0.544
Se 0.615 0.050 0.155
Se 0.691 0.668 0.375
Se 0.179 0.333 0.069
Se 0.569 0.067 0.663
Se 0.754 0.628 0.867
Se 0.191 0.351 0.546
O 0.815 0.564 0.239
O 0.424 0.419 0.049
O 0.433 0.841 0.003
O 0.618 0.495 0.449
O 0.181 0.912 0.278
O 0.697 0.188 0.053
O 0.955 0.811 0.494
O 0.949 0.365 0.462
O 0.211 0.162 0.146
O 0.815 0.951 0.181
O 0.881 0.558 0.724
O 0.290 0.578 0.699
O 0.394 0.841 0.525
O 0.748 0.441 0.929
O 0.177 0.954 0.780
O 0.609 0.194 0.545
O 0.006 0.791 0.982
O 0.213 0.522 0.240
O 0.142 0.208 0.650
O 0.787 0.992 0.700
Ti has 5 O at 1.68–2.13 Å, not counting any longer bonds; Be has 4 O at 1.58–1.68 Å; Se has 3 O at 1.66–1.76 Å.
By those neighbours, no two Ti share an anion; no two Be share an anion; no two Se share an anion. All the bonds between cations and anions together form a three-dimensional network.

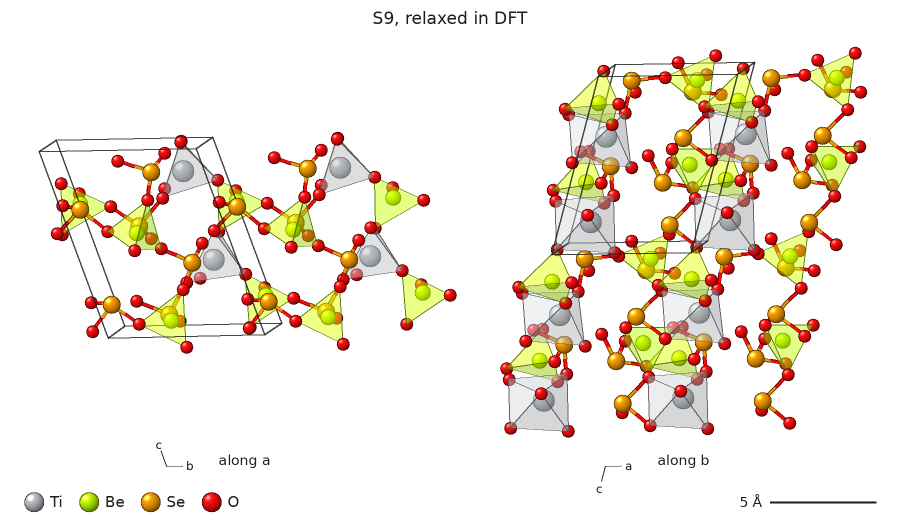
S9, relaxed in DFT, seen along a (left) and along b (right), with its conventional cell outlined. Polyhedra are drawn round Ti and Be.

Volume 13.09 Å³/atom. Energy +9.5 meV/atom above DFT's lowest, where the learned potential had +11.8 above its own lowest of these.
On the final k-mesh, 4×4×3, the largest force is 0.025 eV/Å.
The gap is 3.75 eV, and direct.
The valence top lies at X, and is 74% O p, 13% Se p and 7% Se s. Its inverse masses along x, y and z are 0.39, -0.02 and 0.37 per electron mass.
The conduction bottom lies at X, and is 80% Ti d, 10% O p and 6% Se p. Its inverse masses along x, y and z are 0.43, 0.10 and 0.28 per electron mass.
The relaxation and the bands in r²SCAN+rVV10 took 2446 s on 16 CPU cores (Intel(R) Xeon(R) Processor).
In our DFT code, on that code's own k-mesh, r²SCAN without rVV10 gives a gap of 3.83 eV and the hybrid with 30.0% exact exchange 6.48 eV. That share is 1/ε∞, with ε∞ = 3.34 from r²SCAN's linear response for S1, since this one's own ε∞ wasn't calculated. Adding the shift gives 6.40 eV.
The bands nearest the valence top, in eV from it:
Γ: -0.77 -0.69 -0.64 -0.57 -0.54 -0.32 -0.27 -0.18 3.94 3.95 4.12 4.28 4.46 4.66 4.69 5.05
X: -0.71 -0.68 -0.67 -0.48 -0.37 -0.29 -0.24 0.00 3.75 3.98 4.01 4.48 4.63 4.67 4.74 4.96
Y: -0.75 -0.72 -0.60 -0.56 -0.48 -0.38 -0.27 -0.09 3.92 3.97 4.08 4.26 4.42 4.64 4.79 4.91
Z: -0.73 -0.66 -0.60 -0.52 -0.47 -0.39 -0.28 -0.05 3.89 3.97 4.09 4.27 4.48 4.62 4.81 4.97
R_2: -0.72 -0.58 -0.54 -0.44 -0.40 -0.32 -0.27 -0.01 3.78 3.94 4.09 4.45 4.60 4.69 4.79 4.96
T_2: -0.78 -0.69 -0.60 -0.52 -0.49 -0.44 -0.27 -0.14 3.92 4.03 4.09 4.29 4.49 4.66 4.83 4.98
U_2: -0.67 -0.61 -0.55 -0.46 -0.39 -0.35 -0.23 -0.01 3.82 3.94 4.02 4.51 4.58 4.69 4.83 5.00
V_2: -0.79 -0.67 -0.57 -0.51 -0.40 -0.35 -0.22 -0.07 3.81 3.94 4.01 4.56 4.60 4.69 4.74 4.91
0.5 of the way from Γ to X: -0.74 -0.68 -0.65 -0.53 -0.46 -0.31 -0.24 -0.09 3.85 3.95 4.07 4.41 4.52 4.65 4.73 5.01
0.5 of the way from Y to Γ: -0.77 -0.69 -0.62 -0.56 -0.51 -0.35 -0.27 -0.13 3.93 3.96 4.10 4.27 4.44 4.65 4.73 4.98
0.5 of the way from Γ to Z: -0.72 -0.69 -0.62 -0.55 -0.51 -0.34 -0.28 -0.10 3.91 3.97 4.09 4.26 4.46 4.65 4.79 4.95
0.5 of the way from R_2 to Γ: -0.73 -0.64 -0.59 -0.52 -0.47 -0.36 -0.20 -0.12 3.87 3.95 4.08 4.38 4.52 4.67 4.74 4.99
0.5 of the way from Γ to T_2: -0.79 -0.69 -0.61 -0.57 -0.51 -0.38 -0.25 -0.17 3.93 3.98 4.11 4.29 4.48 4.66 4.74 5.03
0.5 of the way from U_2 to Γ: -0.73 -0.65 -0.61 -0.56 -0.44 -0.35 -0.22 -0.11 3.89 3.95 4.06 4.39 4.53 4.67 4.78 4.96
0.5 of the way from Γ to V_2: -0.77 -0.66 -0.64 -0.53 -0.44 -0.32 -0.26 -0.14 3.88 3.94 4.06 4.42 4.52 4.68 4.72 4.97
The density of states per eV and atom, smeared by 0.1 eV, against the energy in eV from the valence top. An orbital's share counts only what lies in the atoms' spheres. Energies with no states are left out. Columns: total, O p, Ti d, Se p.
-7.0: 0.06 0.03 0.00 0.01
-6.8: 0.28 0.14 0.00 0.05
-6.6: 0.27 0.14 0.00 0.05
-6.4: 0.34 0.17 0.01 0.07
-6.2: 0.45 0.22 0.01 0.09
-6.0: 0.47 0.23 0.01 0.09
-5.8: 0.65 0.33 0.01 0.13
-5.6: 0.79 0.40 0.02 0.17
-5.4: 0.64 0.32 0.01 0.14
-5.2: 0.37 0.17 0.01 0.08
-5.0: 0.32 0.14 0.00 0.07
-4.8: 0.29 0.12 0.00 0.06
-4.6: 0.28 0.12 0.00 0.06
-4.4: 0.31 0.13 0.00 0.06
-4.2: 0.12 0.05 0.00 0.02
-4.0: 0.25 0.15 0.01 0.01
-3.8: 0.38 0.22 0.01 0.02
-3.6: 0.37 0.22 0.02 0.01
-3.4: 0.45 0.27 0.02 0.01
-3.2: 0.42 0.26 0.03 0.01
-3.0: 0.47 0.28 0.02 0.01
-2.8: 0.56 0.34 0.02 0.01
-2.6: 0.61 0.38 0.02 0.01
-2.4: 0.64 0.40 0.02 0.01
-2.2: 0.73 0.46 0.02 0.02
-2.0: 0.75 0.49 0.02 0.02
-1.8: 0.71 0.47 0.02 0.02
-1.6: 0.80 0.53 0.02 0.02
-1.4: 0.93 0.63 0.03 0.02
-1.2: 0.93 0.65 0.02 0.02
-1.0: 0.94 0.67 0.02 0.02
-0.8: 0.97 0.69 0.01 0.02
-0.6: 0.85 0.61 0.01 0.03
-0.4: 0.70 0.47 0.01 0.04
-0.2: 0.45 0.29 0.00 0.04
0.0: 0.19 0.11 0.00 0.02
0.2: 0.01 0.01 0.00 0.00
3.6: 0.02 0.00 0.01 0.00
3.8: 0.27 0.03 0.16 0.02
4.0: 0.54 0.07 0.26 0.06
4.2: 0.19 0.02 0.09 0.02
4.4: 0.32 0.04 0.15 0.04
4.6: 0.48 0.07 0.26 0.05
4.8: 0.41 0.06 0.21 0.04
5.0: 0.26 0.04 0.13 0.03
5.2: 0.18 0.03 0.05 0.03
5.4: 0.41 0.08 0.08 0.08
5.6: 0.47 0.09 0.10 0.08
5.8: 0.52 0.10 0.10 0.10
6.0: 0.46 0.10 0.07 0.09
6.2: 0.44 0.10 0.06 0.09
6.4: 0.39 0.09 0.05 0.08
6.6: 0.42 0.10 0.06 0.08
6.8: 0.46 0.11 0.08 0.09
7.0: 0.39 0.09 0.06 0.07
7.2: 0.32 0.08 0.04 0.06
7.4: 0.27 0.07 0.02 0.06
7.6: 0.27 0.07 0.02 0.05
7.8: 0.27 0.08 0.01 0.05
8.0: 0.28 0.09 0.01 0.05
8.2: 0.13 0.04 0.01 0.02
8.4: 0.28 0.08 0.03 0.04
8.6: 0.28 0.09 0.03 0.04
8.8: 0.08 0.02 0.00 0.01
9.0: 0.03 0.00 0.00 0.00
9.2: 0.05 0.01 0.00 0.01
9.4: 0.06 0.01 0.00 0.01
9.6: 0.13 0.01 0.00 0.01
9.8: 0.10 0.01 0.00 0.01
10.0: 0.14 0.02 0.00 0.01
10.2: 0.15 0.02 0.00 0.01
10.4: 0.18 0.02 0.00 0.01
10.6: 0.21 0.02 0.00 0.02
10.8: 0.26 0.03 0.00 0.02
11.0: 0.29 0.03 0.00 0.02
11.2: 0.33 0.04 0.00 0.02

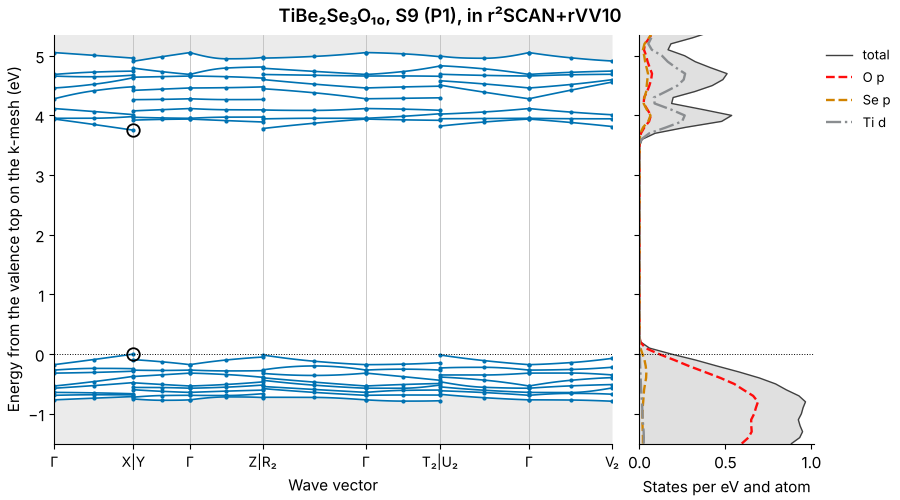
Bands and density of states of S9, in its cell of 32 atoms. The gap is 3.75 eV and direct. The valence top lies at X with most weight on O p, and the conduction bottom at X with most on Ti d. Dots are calculated levels and lines join them in order of energy; only 16 bands round the valence top were kept, and any others lie in the grey areas. Rings mark the band edges.
